# The electronic structure of LaYb2Ge3F19, state by state (part 2 of 2)

The nominal charges in LaYb2Ge3F19 are La +3, Yb +2, Ge +4 and F -1. A search with a learned interatomic potential found its low states, of which a few were chosen to stand for the rest. The states were relaxed in DFT (VASP 6.6.1, r²SCAN+rVV10, PAW, a cutoff of 600 eV, no spin-orbit coupling and no U), keeping their symmetry. They were picked by the potential's energies, as the lowest states of the close polymorphs and of some unlike ones, with samples of the orderings, so some low states are left out. The relaxations used a coarser k-mesh than the final energies and bands. Spins started parallel, so other magnetic orders weren't tried here. A structure is given by its space group, its conventional cell in Å and degrees, and one atom of each site, with its Wyckoff position and fractional coordinates. Wave vectors and meshes refer to the primitive cell that was calculated, which isn't always the one printed. An atom's neighbours are those within 1.2 times the distance of its nearest, with each distance scaled by the two atoms' covalent radii, and any within the sum of those radii.

F2-1, one ordering of polymorph F2, has 50 atoms in the cell that was calculated.
Its relaxation, from the learned potential's structure, with the volume in Å³/atom, the pressure in GPa, the largest force in eV/Å and the energy in meV/atom above the last step's:
13.688 +1.50 0.539 +2.63
13.416 +2.27 0.507 +2.33
13.577 -0.21 0.126 +0.13
13.611 -0.23 0.185 +0.66
13.530 +0.46 0.090 +0.07
13.507 +0.33 0.083 0.00
The relaxation didn't finish. Its last structure:
P1; a 7.853, b 7.901, c 11.624, α 88.4, β 72.3, γ 79.6
La 0.152 0.104 0.871
La 0.015 0.637 0.251
Yb 0.595 0.994 0.535
Yb 0.766 0.491 0.859
Yb 0.579 0.493 0.549
Yb 0.647 0.010 0.216
Ge 0.572 0.523 0.209
Ge 0.093 0.834 0.541
Ge 0.676 0.014 0.861
Ge 0.122 0.104 0.228
Ge 0.244 0.576 0.881
Ge 0.113 0.373 0.558
F 0.649 0.578 0.051
F 0.158 0.691 0.406
F 0.540 0.752 0.246
F 0.830 0.540 0.434
F 0.162 0.882 0.181
F 0.335 0.038 0.674
F 0.804 0.487 0.206
F 0.061 0.603 0.625
F 0.652 0.045 0.713
F 0.851 0.838 0.549
F 0.920 0.999 0.803
F 0.508 0.481 0.369
F 0.190 0.804 0.913
F 0.718 0.489 0.684
F 0.875 0.818 0.127
F 0.880 0.130 0.241
F 0.022 0.590 0.861
F 0.716 0.781 0.840
F 0.440 0.013 0.917
F 0.151 0.165 0.073
F 0.764 0.874 0.355
F 0.103 0.324 0.270
F 0.899 0.303 0.957
F 0.601 0.295 0.173
F 0.462 0.569 0.905
F 0.366 0.075 0.200
F 0.701 0.227 0.514
F 0.019 0.314 0.725
F 0.496 0.759 0.526
F 0.152 0.532 0.037
F 0.079 0.044 0.381
F 0.646 0.248 0.872
F 0.343 0.357 0.582
F 0.478 0.095 0.397
F 0.349 0.545 0.199
F 0.691 0.004 0.012
F 0.299 0.349 0.843
F 0.348 0.614 0.724
La has 8 or 9 F at 2.28–2.64 Å; Yb has 7 or 8 F at 2.11–2.36 Å; Ge has 3 or 6 F at 1.77–2.06 Å.
By those neighbours, no two La share an anion; the Yb polyhedra share corners and edges with one another and form chains; the Ge polyhedra share corners with one another and form isolated groups. All the bonds between cations and anions together form a three-dimensional network.

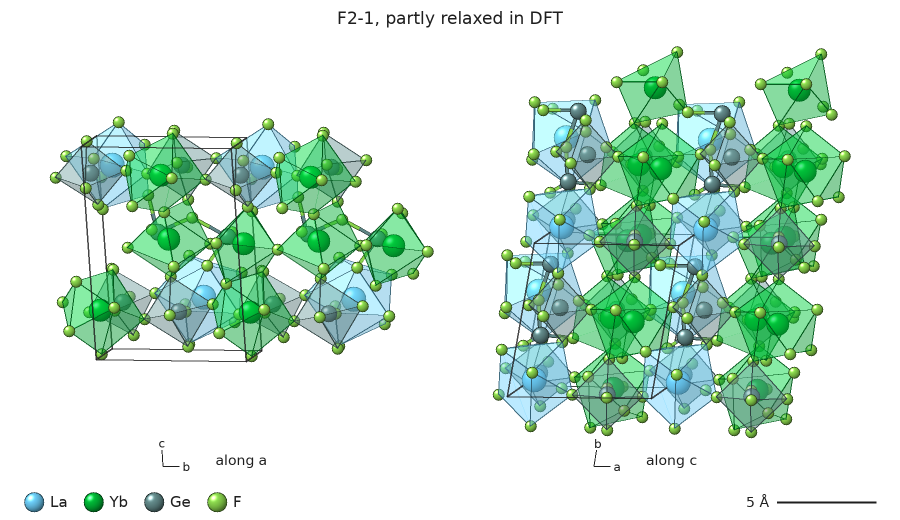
F2-1, partly relaxed in DFT, seen along a (left) and along c (right), with its conventional cell outlined. Polyhedra are drawn round La, Yb and Ge where four to nine neighbours enclose it.

Volume 13.51 Å³/atom. Energy +0.2 meV/atom above DFT's lowest, where the learned potential had 0.0 above its own lowest of these.
On the final k-mesh, 2×2×1, the largest force is 0.057 eV/Å.
The gap is 0.40 eV, and direct to within 0.005 eV.
The valence top lies at k = (0.500, 0.000, 0.000) in the calculated cell's axes in the down spin, and is 40% F p, 37% Ge s, 14% Ge p and 7% Yb f. Its inverse masses along x, y and z are 0.14, 0.51 and 0.00 per electron mass.
The conduction bottom lies at k = (0.500, 0.500, 0.000) in the calculated cell's axes in the down spin, and is 97% Yb f. Its inverse masses along x, y and z are 0.00, 0.00 and 0.00 per electron mass.
The net moment's size is 4.00 μB for the 50 atoms, with Yb 0.90 in the atoms' spheres.
The relaxation and the bands in r²SCAN+rVV10 took 11723 s on 60 CPU cores (AMD EPYC), not counting earlier runs of it.
The bands nearest the valence top, in eV from it, for the up spin:
Γ: -1.45 -1.40 -1.38 -1.34 -1.29 -1.20 -0.74 -0.05 5.32 5.37 5.40 5.42 5.45 5.47 5.50 5.54
X: -1.45 -1.40 -1.38 -1.34 -1.30 -1.20 -0.72 -0.05 5.28 5.37 5.39 5.41 5.43 5.47 5.51 5.54
Y: -1.44 -1.41 -1.38 -1.36 -1.32 -1.24 -0.59 -0.23 5.37 5.38 5.40 5.44 5.47 5.52 5.53 5.72
Z: -1.44 -1.40 -1.38 -1.37 -1.29 -1.19 -0.62 -0.02 5.33 5.39 5.42 5.44 5.47 5.50 5.52 5.56
R_2: -1.44 -1.41 -1.40 -1.36 -1.31 -1.24 -0.51 -0.20 5.36 5.40 5.41 5.46 5.48 5.52 5.53 5.73
T_2: -1.44 -1.41 -1.40 -1.36 -1.32 -1.24 -0.52 -0.19 5.36 5.39 5.41 5.46 5.48 5.53 5.53 5.72
U_2: -1.44 -1.40 -1.38 -1.37 -1.29 -1.19 -0.62 -0.02 5.33 5.40 5.42 5.44 5.47 5.51 5.53 5.55
V_2: -1.44 -1.41 -1.37 -1.36 -1.32 -1.24 -0.59 -0.23 5.37 5.38 5.40 5.44 5.47 5.52 5.53 5.71
0.2 of the way from Γ to X: -1.45 -1.40 -1.38 -1.34 -1.29 -1.20 -0.74 -0.05 5.32 5.37 5.40 5.42 5.44 5.47 5.50 5.54
0.4 of the way from Γ to X: -1.45 -1.40 -1.38 -1.34 -1.29 -1.20 -0.73 -0.05 5.31 5.37 5.40 5.42 5.43 5.47 5.50 5.54
0.6 of the way from Γ to X: -1.45 -1.40 -1.38 -1.34 -1.29 -1.20 -0.72 -0.05 5.30 5.37 5.40 5.42 5.43 5.47 5.51 5.54
0.8 of the way from Γ to X: -1.45 -1.40 -1.38 -1.34 -1.30 -1.20 -0.72 -0.05 5.28 5.37 5.39 5.41 5.43 5.47 5.51 5.54
0.2 of the way from Y to Γ: -1.44 -1.41 -1.38 -1.36 -1.32 -1.24 -0.61 -0.21 5.37 5.38 5.40 5.44 5.47 5.52 5.53 5.70
0.4 of the way from Y to Γ: -1.45 -1.41 -1.38 -1.36 -1.31 -1.23 -0.66 -0.16 5.36 5.38 5.40 5.44 5.47 5.51 5.53 5.63
0.6 of the way from Y to Γ: -1.45 -1.40 -1.38 -1.35 -1.30 -1.21 -0.70 -0.10 5.35 5.38 5.40 5.43 5.46 5.50 5.52 5.57
0.8 of the way from Y to Γ: -1.45 -1.40 -1.38 -1.34 -1.29 -1.20 -0.73 -0.06 5.33 5.37 5.40 5.43 5.46 5.47 5.51 5.54
0.2 of the way from Γ to Z: -1.45 -1.40 -1.38 -1.34 -1.29 -1.20 -0.73 -0.04 5.33 5.38 5.40 5.43 5.45 5.47 5.50 5.54
0.4 of the way from Γ to Z: -1.45 -1.40 -1.38 -1.35 -1.29 -1.20 -0.70 -0.04 5.33 5.39 5.41 5.43 5.46 5.49 5.50 5.54
0.6 of the way from Γ to Z: -1.44 -1.40 -1.38 -1.36 -1.29 -1.20 -0.66 -0.03 5.33 5.39 5.42 5.43 5.46 5.50 5.52 5.55
0.8 of the way from Γ to Z: -1.44 -1.40 -1.38 -1.37 -1.29 -1.19 -0.63 -0.02 5.33 5.39 5.42 5.44 5.47 5.50 5.52 5.56
0.2 of the way from R_2 to Γ: -1.44 -1.41 -1.39 -1.36 -1.31 -1.23 -0.54 -0.17 5.36 5.40 5.41 5.46 5.48 5.52 5.53 5.73
0.4 of the way from R_2 to Γ: -1.44 -1.41 -1.38 -1.37 -1.30 -1.22 -0.60 -0.13 5.35 5.40 5.42 5.46 5.47 5.52 5.53 5.69
0.6 of the way from R_2 to Γ: -1.45 -1.40 -1.38 -1.36 -1.30 -1.21 -0.67 -0.09 5.35 5.39 5.42 5.44 5.46 5.51 5.53 5.60
0.8 of the way from R_2 to Γ: -1.45 -1.40 -1.38 -1.35 -1.29 -1.20 -0.72 -0.06 5.33 5.38 5.41 5.43 5.45 5.49 5.51 5.55
0.2 of the way from Γ to T_2: -1.45 -1.40 -1.38 -1.35 -1.29 -1.20 -0.72 -0.06 5.33 5.38 5.40 5.43 5.46 5.48 5.50 5.54
0.4 of the way from Γ to T_2: -1.45 -1.40 -1.38 -1.36 -1.30 -1.21 -0.67 -0.09 5.34 5.39 5.42 5.44 5.46 5.51 5.52 5.58
0.6 of the way from Γ to T_2: -1.44 -1.41 -1.39 -1.37 -1.30 -1.22 -0.60 -0.13 5.35 5.39 5.42 5.46 5.47 5.52 5.53 5.67
0.8 of the way from Γ to T_2: -1.44 -1.41 -1.39 -1.36 -1.31 -1.23 -0.54 -0.17 5.36 5.39 5.41 5.46 5.48 5.52 5.53 5.72
0.2 of the way from U_2 to Γ: -1.44 -1.40 -1.38 -1.37 -1.29 -1.19 -0.63 -0.02 5.33 5.40 5.42 5.44 5.46 5.51 5.53 5.55
0.4 of the way from U_2 to Γ: -1.44 -1.40 -1.38 -1.36 -1.29 -1.19 -0.66 -0.03 5.33 5.39 5.42 5.43 5.45 5.49 5.53 5.55
0.6 of the way from U_2 to Γ: -1.45 -1.40 -1.38 -1.35 -1.29 -1.20 -0.69 -0.04 5.33 5.39 5.41 5.43 5.44 5.49 5.52 5.55
0.8 of the way from U_2 to Γ: -1.45 -1.40 -1.38 -1.34 -1.29 -1.20 -0.73 -0.04 5.33 5.37 5.40 5.42 5.45 5.48 5.50 5.54
0.2 of the way from Γ to V_2: -1.45 -1.40 -1.38 -1.34 -1.29 -1.20 -0.73 -0.06 5.33 5.37 5.40 5.43 5.45 5.47 5.51 5.54
0.4 of the way from Γ to V_2: -1.45 -1.40 -1.38 -1.35 -1.30 -1.21 -0.69 -0.10 5.35 5.38 5.40 5.43 5.46 5.47 5.52 5.55
0.6 of the way from Γ to V_2: -1.44 -1.41 -1.38 -1.35 -1.31 -1.23 -0.65 -0.16 5.36 5.38 5.40 5.44 5.47 5.51 5.53 5.59
0.8 of the way from Γ to V_2: -1.44 -1.41 -1.37 -1.36 -1.32 -1.24 -0.60 -0.21 5.37 5.38 5.40 5.44 5.47 5.52 5.53 5.67
The bands nearest the valence top, in eV from it, for the down spin:
Γ: -0.55 -0.45 -0.39 -0.38 -0.33 -0.30 -0.19 -0.02 0.40 0.69 0.92 1.00 5.33 5.37 5.40 5.43
X: -0.55 -0.45 -0.39 -0.38 -0.33 -0.30 -0.19 -0.02 0.40 0.69 0.92 1.00 5.29 5.37 5.39 5.41
Y: -0.55 -0.45 -0.41 -0.37 -0.35 -0.28 -0.25 -0.15 0.40 0.69 0.92 0.98 5.37 5.38 5.40 5.44
Z: -0.55 -0.45 -0.40 -0.38 -0.33 -0.29 -0.19 0.00 0.40 0.69 0.92 1.00 5.33 5.39 5.42 5.44
R_2: -0.55 -0.45 -0.39 -0.37 -0.34 -0.28 -0.23 -0.14 0.40 0.68 0.92 0.98 5.36 5.40 5.41 5.46
T_2: -0.55 -0.45 -0.39 -0.37 -0.34 -0.28 -0.23 -0.14 0.40 0.68 0.92 0.98 5.36 5.39 5.41 5.46
U_2: -0.55 -0.45 -0.40 -0.38 -0.33 -0.29 -0.19 0.00 0.40 0.69 0.92 1.00 5.34 5.40 5.42 5.44
V_2: -0.55 -0.45 -0.41 -0.37 -0.35 -0.28 -0.25 -0.15 0.40 0.69 0.92 0.98 5.37 5.38 5.40 5.44
0.2 of the way from Γ to X: -0.55 -0.45 -0.39 -0.38 -0.33 -0.30 -0.19 -0.02 0.40 0.69 0.92 1.00 5.33 5.37 5.40 5.43
0.4 of the way from Γ to X: -0.55 -0.45 -0.39 -0.38 -0.33 -0.30 -0.19 -0.02 0.40 0.69 0.92 1.00 5.32 5.37 5.40 5.42
0.6 of the way from Γ to X: -0.55 -0.45 -0.39 -0.38 -0.33 -0.30 -0.19 -0.02 0.40 0.69 0.92 1.00 5.30 5.37 5.40 5.42
0.8 of the way from Γ to X: -0.55 -0.45 -0.39 -0.38 -0.33 -0.30 -0.19 -0.02 0.40 0.69 0.92 1.00 5.29 5.37 5.39 5.42
0.2 of the way from Y to Γ: -0.55 -0.45 -0.41 -0.37 -0.35 -0.29 -0.24 -0.14 0.40 0.69 0.92 0.98 5.37 5.38 5.40 5.44
0.4 of the way from Y to Γ: -0.55 -0.45 -0.40 -0.37 -0.34 -0.29 -0.22 -0.11 0.40 0.69 0.92 0.98 5.36 5.38 5.40 5.44
0.6 of the way from Y to Γ: -0.55 -0.45 -0.40 -0.38 -0.34 -0.30 -0.20 -0.07 0.40 0.69 0.92 0.99 5.35 5.38 5.40 5.43
0.8 of the way from Y to Γ: -0.55 -0.45 -0.39 -0.38 -0.34 -0.30 -0.20 -0.04 0.40 0.69 0.92 0.99 5.34 5.37 5.40 5.43
0.2 of the way from Γ to Z: -0.55 -0.45 -0.39 -0.38 -0.33 -0.30 -0.19 -0.02 0.40 0.69 0.92 1.00 5.33 5.38 5.40 5.43
0.4 of the way from Γ to Z: -0.55 -0.45 -0.39 -0.38 -0.33 -0.30 -0.19 -0.01 0.40 0.69 0.92 1.00 5.33 5.39 5.41 5.43
0.6 of the way from Γ to Z: -0.55 -0.45 -0.40 -0.38 -0.33 -0.29 -0.19 -0.01 0.40 0.69 0.92 1.00 5.33 5.39 5.42 5.44
0.8 of the way from Γ to Z: -0.55 -0.45 -0.40 -0.38 -0.33 -0.29 -0.19 0.00 0.40 0.69 0.92 1.00 5.33 5.39 5.42 5.44
0.2 of the way from R_2 to Γ: -0.55 -0.45 -0.39 -0.37 -0.34 -0.28 -0.22 -0.13 0.40 0.68 0.92 0.98 5.36 5.40 5.41 5.46
0.4 of the way from R_2 to Γ: -0.55 -0.45 -0.39 -0.37 -0.34 -0.29 -0.21 -0.10 0.40 0.68 0.92 0.98 5.35 5.40 5.42 5.46
0.6 of the way from R_2 to Γ: -0.55 -0.45 -0.39 -0.37 -0.34 -0.29 -0.20 -0.06 0.40 0.69 0.92 0.99 5.35 5.39 5.42 5.44
0.8 of the way from R_2 to Γ: -0.55 -0.45 -0.39 -0.38 -0.34 -0.30 -0.20 -0.03 0.40 0.69 0.92 0.99 5.34 5.38 5.41 5.43
0.2 of the way from Γ to T_2: -0.55 -0.45 -0.39 -0.38 -0.34 -0.30 -0.20 -0.03 0.40 0.69 0.92 0.99 5.34 5.38 5.41 5.43
0.4 of the way from Γ to T_2: -0.55 -0.45 -0.39 -0.38 -0.34 -0.29 -0.20 -0.06 0.40 0.69 0.92 0.99 5.35 5.39 5.42 5.44
0.6 of the way from Γ to T_2: -0.55 -0.45 -0.39 -0.37 -0.34 -0.29 -0.21 -0.10 0.40 0.68 0.92 0.98 5.35 5.39 5.42 5.46
0.8 of the way from Γ to T_2: -0.55 -0.45 -0.39 -0.37 -0.34 -0.29 -0.22 -0.13 0.40 0.68 0.92 0.98 5.36 5.39 5.42 5.46
0.2 of the way from U_2 to Γ: -0.55 -0.45 -0.40 -0.38 -0.33 -0.29 -0.19 0.00 0.40 0.69 0.92 1.00 5.34 5.40 5.42 5.44
0.4 of the way from U_2 to Γ: -0.55 -0.45 -0.40 -0.38 -0.33 -0.29 -0.19 -0.01 0.40 0.69 0.92 1.00 5.34 5.39 5.42 5.44
0.6 of the way from U_2 to Γ: -0.55 -0.45 -0.39 -0.38 -0.33 -0.30 -0.19 -0.01 0.40 0.69 0.92 1.00 5.34 5.39 5.41 5.43
0.8 of the way from U_2 to Γ: -0.55 -0.45 -0.39 -0.38 -0.33 -0.30 -0.19 -0.02 0.40 0.69 0.92 1.00 5.33 5.38 5.40 5.43
0.2 of the way from Γ to V_2: -0.55 -0.45 -0.39 -0.38 -0.34 -0.30 -0.20 -0.04 0.40 0.69 0.92 0.99 5.34 5.38 5.40 5.43
0.4 of the way from Γ to V_2: -0.55 -0.45 -0.40 -0.38 -0.34 -0.29 -0.20 -0.07 0.40 0.69 0.92 0.99 5.35 5.38 5.40 5.43
0.6 of the way from Γ to V_2: -0.55 -0.45 -0.40 -0.37 -0.34 -0.29 -0.22 -0.11 0.40 0.69 0.92 0.98 5.36 5.39 5.40 5.44
0.8 of the way from Γ to V_2: -0.55 -0.45 -0.41 -0.37 -0.35 -0.29 -0.24 -0.14 0.40 0.69 0.92 0.98 5.37 5.38 5.40 5.44
The density of states per eV and atom, smeared by 0.1 eV, against the energy in eV from the valence top. An orbital's share counts only what lies in the atoms' spheres. Energies with no states are left out. Columns: total, F p, Ge s, Ge p, La d, La f, Yb d, Yb f, up, down.
-8.0: 0.16 0.07 0.05 0.00 0.00 0.00 0.00 0.00 0.08 0.08
-7.8: 0.03 0.01 0.01 0.00 0.00 0.00 0.00 0.00 0.01 0.01
-7.2: 0.12 0.06 0.03 0.00 0.00 0.00 0.00 0.00 0.06 0.06
-7.0: 0.08 0.04 0.02 0.00 0.00 0.00 0.00 0.00 0.04 0.04
-6.6: 0.05 0.03 0.00 0.01 0.00 0.00 0.00 0.00 0.03 0.02
-6.4: 0.29 0.20 0.00 0.04 0.00 0.00 0.00 0.00 0.15 0.14
-6.2: 0.53 0.36 0.00 0.07 0.00 0.00 0.00 0.00 0.27 0.26
-6.0: 0.64 0.44 0.00 0.08 0.00 0.00 0.00 0.00 0.32 0.32
-5.8: 0.47 0.32 0.00 0.06 0.00 0.00 0.00 0.00 0.23 0.24
-5.6: 0.34 0.23 0.00 0.04 0.00 0.00 0.00 0.00 0.17 0.17
-5.4: 0.10 0.07 0.00 0.01 0.00 0.00 0.00 0.00 0.05 0.05
-5.2: 0.24 0.17 0.00 0.02 0.00 0.00 0.00 0.00 0.12 0.12
-5.0: 0.29 0.20 0.00 0.01 0.00 0.00 0.00 0.00 0.14 0.14
-4.8: 0.47 0.33 0.00 0.01 0.00 0.00 0.00 0.00 0.24 0.23
-4.6: 0.77 0.55 0.00 0.01 0.00 0.00 0.01 0.00 0.40 0.38
-4.4: 1.08 0.78 0.00 0.01 0.00 0.00 0.01 0.01 0.55 0.53
-4.2: 1.12 0.81 0.00 0.00 0.00 0.00 0.01 0.02 0.58 0.55
-4.0: 1.20 0.87 0.00 0.00 0.00 0.00 0.01 0.04 0.62 0.58
-3.8: 1.29 0.94 0.00 0.00 0.00 0.00 0.01 0.05 0.65 0.64
-3.6: 1.21 0.88 0.00 0.00 0.00 0.00 0.01 0.07 0.63 0.58
-3.4: 1.30 0.95 0.00 0.00 0.00 0.00 0.01 0.08 0.69 0.61
-3.2: 1.45 1.08 0.00 0.00 0.00 0.00 0.01 0.08 0.74 0.71
-3.0: 1.49 1.14 0.00 0.00 0.00 0.00 0.01 0.08 0.75 0.74
-2.8: 1.65 1.27 0.00 0.00 0.00 0.00 0.01 0.10 0.84 0.81
-2.6: 1.61 1.24 0.00 0.00 0.00 0.00 0.00 0.11 0.83 0.78
-2.4: 1.58 1.22 0.00 0.00 0.00 0.00 0.00 0.13 0.81 0.77
-2.2: 1.43 1.06 0.00 0.00 0.00 0.00 0.00 0.17 0.75 0.68
-2.0: 1.32 0.73 0.00 0.00 0.00 0.00 0.00 0.46 0.82 0.51
-1.8: 1.08 0.41 0.00 0.00 0.00 0.00 0.00 0.59 0.64 0.43
-1.6: 0.97 0.16 0.00 0.00 0.00 0.00 0.00 0.78 0.71 0.26
-1.4: 1.12 0.21 0.00 0.00 0.00 0.00 0.00 0.87 0.68 0.44
-1.2: 0.42 0.06 0.00 0.00 0.00 0.00 0.00 0.35 0.18 0.24
-1.0: 0.15 0.01 0.00 0.00 0.00 0.00 0.00 0.14 0.01 0.14
-0.8: 0.28 0.03 0.02 0.00 0.00 0.00 0.00 0.21 0.02 0.25
-0.6: 0.40 0.05 0.03 0.01 0.00 0.00 0.00 0.28 0.06 0.34
-0.4: 0.43 0.03 0.01 0.00 0.00 0.00 0.00 0.37 0.02 0.41
-0.2: 0.29 0.04 0.03 0.01 0.00 0.00 0.00 0.18 0.05 0.24
0.0: 0.11 0.03 0.03 0.01 0.00 0.00 0.00 0.02 0.04 0.06
0.2: 0.02 0.00 0.00 0.00 0.00 0.00 0.00 0.01 0.00 0.01
0.4: 0.08 0.00 0.00 0.00 0.00 0.00 0.00 0.08 0.00 0.08
0.6: 0.07 0.00 0.00 0.00 0.00 0.00 0.00 0.07 0.00 0.07
0.8: 0.09 0.00 0.00 0.00 0.00 0.00 0.00 0.09 0.00 0.09
1.0: 0.14 0.00 0.00 0.00 0.00 0.00 0.00 0.13 0.00 0.14
1.2: 0.01 0.00 0.00 0.00 0.00 0.00 0.00 0.01 0.00 0.01
5.2: 0.12 0.00 0.01 0.00 0.00 0.10 0.00 0.00 0.06 0.06
5.4: 0.93 0.02 0.03 0.01 0.00 0.78 0.00 0.00 0.46 0.46
5.6: 0.72 0.03 0.03 0.02 0.01 0.55 0.00 0.00 0.36 0.36
5.8: 1.10 0.05 0.05 0.02 0.01 0.85 0.01 0.00 0.55 0.55
6.0: 0.59 0.06 0.07 0.02 0.01 0.30 0.01 0.00 0.29 0.29
6.2: 0.30 0.05 0.06 0.03 0.01 0.05 0.01 0.00 0.15 0.15
6.4: 0.20 0.03 0.03 0.04 0.01 0.01 0.01 0.00 0.10 0.10
6.6: 0.14 0.02 0.01 0.03 0.01 0.00 0.00 0.00 0.07 0.07
6.8: 0.24 0.03 0.01 0.05 0.03 0.00 0.01 0.00 0.12 0.12
7.0: 0.17 0.02 0.01 0.02 0.03 0.00 0.01 0.00 0.09 0.09
7.2: 0.09 0.01 0.01 0.01 0.02 0.00 0.01 0.00 0.05 0.05
7.4: 0.12 0.01 0.00 0.00 0.01 0.00 0.04 0.00 0.06 0.06
7.6: 0.37 0.03 0.00 0.01 0.03 0.00 0.13 0.00 0.18 0.18
7.8: 0.46 0.04 0.00 0.01 0.05 0.00 0.16 0.00 0.23 0.23
8.0: 0.39 0.03 0.00 0.02 0.08 0.01 0.10 0.00 0.20 0.19
8.2: 0.30 0.03 0.00 0.01 0.05 0.00 0.09 0.00 0.15 0.15
8.4: 0.30 0.03 0.01 0.02 0.07 0.00 0.07 0.00 0.16 0.14
8.6: 0.47 0.04 0.01 0.02 0.13 0.01 0.09 0.00 0.25 0.22
8.8: 0.53 0.04 0.01 0.03 0.12 0.01 0.12 0.00 0.26 0.27
9.0: 0.47 0.04 0.00 0.02 0.11 0.00 0.13 0.00 0.25 0.23
9.2: 0.49 0.04 0.00 0.02 0.10 0.00 0.14 0.00 0.25 0.23
9.4: 0.55 0.06 0.01 0.02 0.08 0.00 0.17 0.00 0.28 0.27
9.6: 0.36 0.04 0.01 0.02 0.05 0.00 0.11 0.00 0.18 0.19
9.8: 0.46 0.06 0.02 0.02 0.06 0.00 0.13 0.00 0.23 0.22
10.0: 0.36 0.05 0.01 0.01 0.04 0.00 0.10 0.00 0.16 0.20
10.2: 0.33 0.04 0.01 0.01 0.02 0.00 0.09 0.00 0.17 0.16
10.4: 0.33 0.04 0.01 0.01 0.01 0.00 0.10 0.00 0.17 0.16
10.6: 0.29 0.04 0.01 0.01 0.01 0.00 0.08 0.00 0.14 0.16
10.8: 0.23 0.03 0.01 0.01 0.01 0.00 0.06 0.00 0.12 0.11
11.0: 0.28 0.04 0.01 0.01 0.01 0.00 0.06 0.00 0.13 0.15
11.2: 0.33 0.04 0.01 0.02 0.01 0.00 0.06 0.00 0.17 0.15
11.4: 0.31 0.04 0.00 0.02 0.01 0.00 0.05 0.00 0.15 0.16
11.6: 0.24 0.03 0.00 0.02 0.00 0.00 0.04 0.00 0.11 0.13
11.8: 0.21 0.03 0.00 0.02 0.00 0.00 0.02 0.00 0.10 0.11
12.0: 0.24 0.03 0.00 0.03 0.01 0.00 0.02 0.00 0.12 0.12
12.2: 0.21 0.03 0.00 0.02 0.00 0.00 0.02 0.00 0.10 0.11
12.4: 0.28 0.04 0.00 0.03 0.01 0.00 0.03 0.00 0.14 0.14
12.6: 0.35 0.05 0.00 0.06 0.01 0.00 0.03 0.00 0.18 0.17
12.8: 0.44 0.07 0.00 0.08 0.01 0.00 0.03 0.00 0.22 0.22
13.0: 0.47 0.07 0.00 0.09 0.01 0.00 0.03 0.00 0.23 0.24
13.2: 0.40 0.06 0.00 0.07 0.01 0.00 0.03 0.00 0.19 0.20
13.4: 0.41 0.06 0.00 0.08 0.01 0.00 0.02 0.00 0.20 0.20
13.6: 0.39 0.05 0.00 0.06 0.01 0.00 0.02 0.00 0.20 0.20
13.8: 0.37 0.05 0.00 0.06 0.00 0.00 0.02 0.00 0.19 0.18
14.0: 0.38 0.06 0.00 0.06 0.01 0.00 0.01 0.00 0.19 0.19

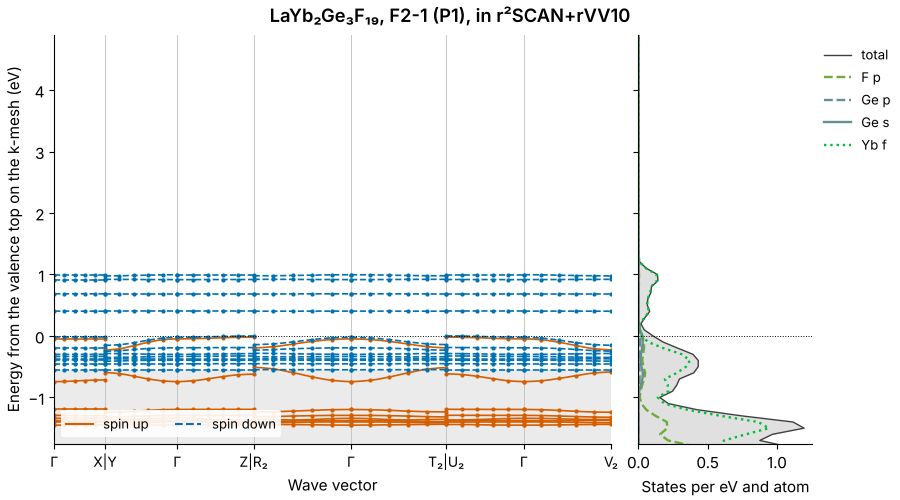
Bands and density of states of F2-1, in its cell of 50 atoms. The gap is 0.40 eV and direct to within 0.005 eV. The valence top lies at k = (0.50, 0.00, 0.00) in the calculated cell's axes with most weight on F p, and the conduction bottom at k = (0.50, 0.50, 0.00) in the calculated cell's axes with most on Yb f. Dots are calculated levels and lines join them in order of energy; only 16 bands round the valence top were kept for each spin, and any others lie in the grey areas.

F2-6, an ordering of polymorph F2, has 50 atoms in the cell that was calculated.
The relaxation didn't finish. Its last structure:
P1; a 7.799, b 7.828, c 11.771, α 89.4, β 73.5, γ 78.9
La 0.011 0.639 0.250
La 0.592 0.499 0.550
Yb 0.164 0.114 0.871
Yb 0.571 0.006 0.541
Yb 0.773 0.498 0.870
Yb 0.639 0.010 0.218
Ge 0.562 0.524 0.212
Ge 0.045 0.822 0.557
Ge 0.685 0.027 0.861
Ge 0.123 0.099 0.216
Ge 0.242 0.592 0.884
Ge 0.123 0.331 0.567
F 0.647 0.577 0.057
F 0.131 0.716 0.409
F 0.530 0.753 0.252
F 0.866 0.517 0.428
F 0.162 0.872 0.173
F 0.335 0.023 0.697
F 0.791 0.483 0.218
F 0.095 0.576 0.608
F 0.684 0.061 0.710
F 0.801 0.798 0.566
F 0.931 0.013 0.822
F 0.488 0.479 0.367
F 0.190 0.828 0.913
F 0.747 0.482 0.694
F 0.858 0.808 0.131
F 0.880 0.126 0.229
F 0.021 0.610 0.859
F 0.722 0.793 0.838
F 0.444 0.034 0.899
F 0.149 0.143 0.060
F 0.758 0.878 0.361
F 0.112 0.324 0.244
F 0.925 0.306 0.954
F 0.592 0.295 0.172
F 0.464 0.583 0.904
F 0.369 0.068 0.187
F 0.726 0.205 0.504
F 0.042 0.304 0.734
F 0.464 0.780 0.519
F 0.151 0.548 0.034
F 0.087 0.055 0.367
F 0.648 0.262 0.881
F 0.365 0.306 0.586
F 0.466 0.099 0.395
F 0.341 0.552 0.196
F 0.680 0.008 0.014
F 0.290 0.357 0.847
F 0.342 0.624 0.730
La has 7 or 9 F at 2.24–2.51 Å; Yb has 7 or 8 F at 2.11–2.49 Å (uncounted ones from 2.54); Ge has 3 or 6 F at 1.76–2.01 Å.
By those neighbours, the La polyhedra share corners with one another and form isolated groups; the Yb polyhedra share corners and edges with one another and form isolated groups; the Ge polyhedra share corners with one another and form isolated groups. All the bonds between cations and anions together form a three-dimensional network.
Volume 13.51 Å³/atom. Energy +6.8 meV/atom above DFT's lowest, where the learned potential had +8.0 above its own lowest of these.
On the final k-mesh, 2×2×1, the largest force is 0.062 eV/Å.
The gap is 0.48 eV, and direct to within 0.005 eV.
The valence top lies at k = (0.500, 0.000, 0.000) in the calculated cell's axes in the down spin, and is 42% F p, 38% Ge s, 14% Ge p and 4% Yb f. Its inverse masses along x, y and z are 0.20, 0.86 and -0.01 per electron mass.
The conduction bottom lies at k = (0.500, 0.500, 0.000) in the calculated cell's axes in the down spin, and is 97% Yb f. Its inverse masses along x, y and z are 0.01, 0.01 and 0.00 per electron mass.
The net moment's size is 2.00 μB for the 50 atoms, with Yb -0.91 to 0.91 in the atoms' spheres.
The relaxation and the bands in r²SCAN+rVV10 took 17504 s on 60 CPU cores (AMD EPYC), not counting earlier runs of it.

F3-1, one ordering of polymorph F3, has 50 atoms in the cell that was calculated.
Its relaxation, from the learned potential's structure, with the volume in Å³/atom, the pressure in GPa, the largest force in eV/Å and the energy in meV/atom above the last step's:
13.593 +1.53 0.482 +2.16
13.323 +2.38 0.477 +2.21
13.515 -0.09 0.194 -0.43
13.465 -0.15 0.176 +0.21
13.427 +0.40 0.078 -0.25
13.431 +0.43 0.157 0.00
The relaxation didn't finish. Its last structure:
P1; a 7.889, b 7.914, c 11.675, α 70.3, β 86.2, γ 80.0
La 0.371 0.011 0.750
La 0.354 0.300 0.163
Yb 0.971 0.681 0.142
Yb 0.035 0.429 0.465
Yb 0.521 0.473 0.448
Yb 0.991 0.363 0.792
Ge 0.474 0.454 0.789
Ge 0.117 0.911 0.489
Ge 0.879 0.194 0.151
Ge 0.905 0.881 0.793
Ge 0.448 0.789 0.116
Ge 0.620 0.947 0.448
F 0.413 0.375 0.946
F 0.305 0.895 0.582
F 0.452 0.681 0.791
F 0.466 0.212 0.566
F 0.129 0.850 0.824
F 0.807 0.073 0.305
F 0.248 0.482 0.749
F 0.433 0.022 0.347
F 0.786 0.355 0.467
F 0.109 0.161 0.437
F 0.909 0.983 0.118
F 0.526 0.526 0.628
F 0.217 0.806 0.096
F 0.510 0.335 0.322
F 0.128 0.240 0.647
F 0.877 0.115 0.789
F 0.487 0.882 0.956
F 0.097 0.141 0.204
F 0.857 0.408 0.182
F 0.858 0.811 0.953
F 0.925 0.535 0.606
F 0.689 0.910 0.749
F 0.189 0.146 0.876
F 0.515 0.224 0.791
F 0.407 0.694 0.277
F 0.935 0.646 0.801
F 0.931 0.680 0.326
F 0.661 0.240 0.105
F 0.155 0.462 0.276
F 0.481 0.572 0.096
F 0.961 0.951 0.629
F 0.945 0.305 0.996
F 0.632 0.726 0.422
F 0.253 0.546 0.482
F 0.702 0.426 0.821
F 0.134 0.523 0.049
F 0.675 0.753 0.154
F 0.417 0.014 0.122
La has 9 F at 2.36–2.55 Å; Yb has 7 or 8 F at 2.12–2.38 Å; Ge has 2 to 6 F at 1.77–2.06 Å.
By those neighbours, no two La share an anion; the Yb polyhedra share corners and edges with one another and form chains; the Ge polyhedra share corners with one another and form isolated groups. All the bonds between cations and anions together form a three-dimensional network.

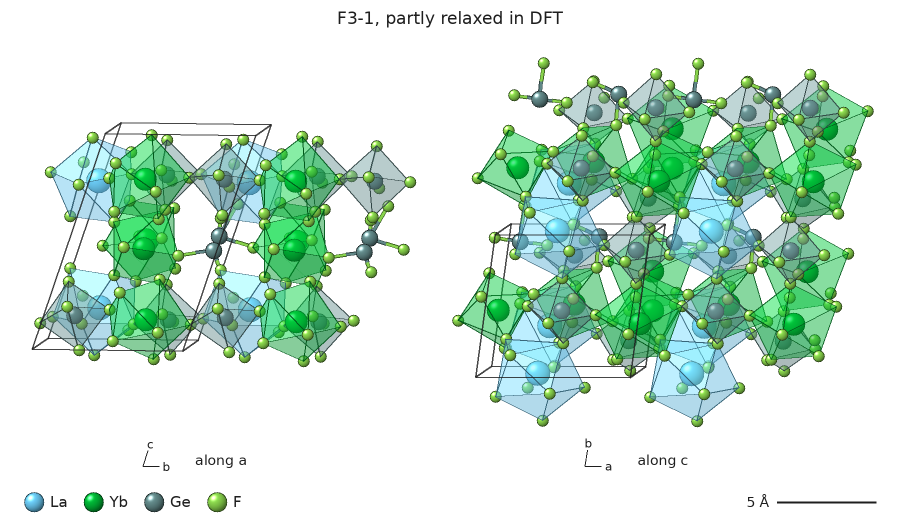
F3-1, partly relaxed in DFT, seen along a (left) and along c (right), with its conventional cell outlined. Polyhedra are drawn round La, Yb and Ge where four to nine neighbours enclose it.

Volume 13.52 Å³/atom. Energy +3.0 meV/atom above DFT's lowest, where the learned potential had +3.5 above its own lowest of these.
On the final k-mesh, 2×2×1, the largest force is 0.080 eV/Å.
The gap is 0.62 eV, and the smallest direct one 0.65 eV.
The valence top lies at k = (0.000, 0.500, 0.000) in the calculated cell's axes in the down spin, and is 92% Yb f and 7% F p. Its inverse masses along x, y and z are 0.08, 0.01 and 0.00 per electron mass.
The conduction bottom lies at k = (0.500, 0.500, 0.000) in the calculated cell's axes in the up spin, and is 97% Yb f. Its inverse masses along x, y and z are 0.00, 0.00 and 0.00 per electron mass.
The net moment's size is 2.00 μB for the 50 atoms, with Yb -0.91 to 0.91 in the atoms' spheres.
The relaxation and the bands in r²SCAN+rVV10 took 16363 s on 60 CPU cores (Intel(R) Xeon(R) Processor), not counting earlier runs of it.
The density of states per eV and atom, smeared by 0.1 eV, against the energy in eV from the valence top. An orbital's share counts only what lies in the atoms' spheres. Energies with no states are left out. Columns: total, F p, Ge s, Ge p, La d, La f, Yb d, Yb f, up, down.
-7.8: 0.04 0.02 0.01 0.00 0.00 0.00 0.00 0.00 0.02 0.02
-7.6: 0.16 0.08 0.04 0.01 0.00 0.00 0.00 0.00 0.08 0.08
-7.4: 0.12 0.06 0.03 0.00 0.00 0.00 0.00 0.00 0.06 0.06
-7.2: 0.08 0.04 0.02 0.00 0.00 0.00 0.00 0.00 0.04 0.04
-6.4: 0.08 0.05 0.00 0.01 0.00 0.00 0.00 0.00 0.04 0.04
-6.2: 0.29 0.19 0.00 0.04 0.00 0.00 0.00 0.00 0.15 0.14
-6.0: 0.60 0.40 0.00 0.08 0.00 0.00 0.00 0.00 0.30 0.30
-5.8: 0.88 0.60 0.00 0.11 0.00 0.00 0.00 0.00 0.44 0.44
-5.6: 0.48 0.33 0.00 0.06 0.00 0.00 0.00 0.00 0.24 0.24
-5.4: 0.07 0.05 0.00 0.01 0.00 0.00 0.00 0.00 0.03 0.04
-5.2: 0.04 0.03 0.00 0.00 0.00 0.00 0.00 0.00 0.02 0.02
-5.0: 0.19 0.13 0.00 0.01 0.00 0.00 0.00 0.00 0.09 0.09
-4.8: 0.34 0.23 0.00 0.01 0.00 0.00 0.00 0.00 0.17 0.17
-4.6: 0.61 0.42 0.00 0.01 0.00 0.00 0.01 0.00 0.31 0.30
-4.4: 0.95 0.67 0.00 0.01 0.00 0.00 0.01 0.01 0.48 0.47
-4.2: 1.05 0.75 0.00 0.01 0.00 0.00 0.01 0.01 0.53 0.52
-4.0: 1.19 0.87 0.00 0.00 0.00 0.00 0.01 0.02 0.61 0.58
-3.8: 1.21 0.88 0.00 0.00 0.00 0.00 0.01 0.04 0.60 0.61
-3.6: 1.25 0.89 0.00 0.00 0.00 0.00 0.01 0.07 0.63 0.62
-3.4: 1.34 0.97 0.00 0.00 0.00 0.00 0.01 0.08 0.69 0.65
-3.2: 1.43 1.06 0.00 0.00 0.00 0.00 0.01 0.08 0.72 0.71
-3.0: 1.44 1.09 0.00 0.00 0.00 0.00 0.01 0.07 0.70 0.74
-2.8: 1.58 1.22 0.00 0.00 0.00 0.00 0.01 0.08 0.81 0.77
-2.6: 1.67 1.30 0.00 0.00 0.00 0.00 0.00 0.10 0.86 0.81
-2.4: 1.47 1.13 0.00 0.00 0.00 0.00 0.00 0.11 0.73 0.73
-2.2: 1.61 1.21 0.00 0.00 0.00 0.00 0.00 0.17 0.78 0.83
-2.0: 1.45 0.96 0.00 0.00 0.00 0.00 0.00 0.30 0.75 0.69
-1.8: 1.11 0.50 0.00 0.00 0.00 0.00 0.00 0.51 0.58 0.53
-1.6: 0.99 0.36 0.00 0.00 0.00 0.00 0.00 0.56 0.46 0.53
-1.4: 0.99 0.23 0.00 0.00 0.00 0.00 0.00 0.71 0.73 0.26
-1.2: 0.89 0.10 0.00 0.00 0.00 0.00 0.00 0.76 0.58 0.30
-1.0: 0.39 0.04 0.00 0.00 0.00 0.00 0.00 0.34 0.14 0.25
-0.8: 0.20 0.03 0.01 0.00 0.00 0.00 0.00 0.13 0.10 0.10
-0.6: 0.59 0.07 0.04 0.01 0.00 0.00 0.00 0.42 0.28 0.30
-0.4: 0.23 0.05 0.04 0.01 0.00 0.00 0.00 0.10 0.09 0.14
-0.2: 0.38 0.03 0.02 0.01 0.00 0.00 0.00 0.32 0.03 0.35
0.0: 0.21 0.01 0.00 0.00 0.00 0.00 0.00 0.20 0.00 0.21
0.2: 0.01 0.00 0.00 0.00 0.00 0.00 0.00 0.01 0.00 0.01
0.4: 0.01 0.00 0.00 0.00 0.00 0.00 0.00 0.01 0.01 0.00
0.6: 0.15 0.00 0.00 0.00 0.00 0.00 0.00 0.14 0.08 0.07
0.8: 0.04 0.00 0.00 0.00 0.00 0.00 0.00 0.04 0.01 0.03
1.0: 0.04 0.00 0.00 0.00 0.00 0.00 0.00 0.04 0.00 0.04
1.2: 0.14 0.00 0.00 0.00 0.00 0.00 0.00 0.13 0.00 0.14
1.4: 0.02 0.00 0.00 0.00 0.00 0.00 0.00 0.02 0.00 0.02
4.8: 0.01 0.00 0.00 0.00 0.00 0.00 0.00 0.00 0.01 0.01
5.0: 0.11 0.01 0.01 0.03 0.00 0.01 0.00 0.00 0.05 0.05
5.2: 0.16 0.02 0.02 0.04 0.00 0.01 0.00 0.00 0.08 0.08
5.4: 0.10 0.01 0.02 0.02 0.00 0.01 0.00 0.00 0.05 0.05
5.6: 0.48 0.02 0.02 0.01 0.00 0.37 0.00 0.00 0.24 0.24
5.8: 2.01 0.03 0.02 0.01 0.01 1.82 0.00 0.00 1.01 1.01
6.0: 0.44 0.02 0.01 0.01 0.01 0.36 0.00 0.00 0.22 0.22
6.2: 0.26 0.05 0.06 0.02 0.01 0.03 0.01 0.00 0.13 0.13
6.4: 0.27 0.06 0.07 0.02 0.01 0.02 0.01 0.00 0.14 0.14
6.6: 0.25 0.05 0.04 0.04 0.01 0.01 0.01 0.00 0.12 0.12
6.8: 0.19 0.03 0.02 0.05 0.00 0.00 0.01 0.00 0.09 0.10
7.0: 0.10 0.01 0.01 0.03 0.00 0.00 0.00 0.00 0.05 0.05
7.2: 0.04 0.01 0.00 0.01 0.00 0.00 0.00 0.00 0.02 0.02
7.4: 0.09 0.01 0.00 0.01 0.01 0.00 0.02 0.00 0.04 0.05
7.6: 0.35 0.03 0.01 0.02 0.01 0.00 0.13 0.00 0.17 0.18
7.8: 0.33 0.03 0.01 0.02 0.01 0.00 0.12 0.00 0.16 0.17
8.0: 0.32 0.03 0.00 0.01 0.03 0.00 0.11 0.00 0.16 0.16
8.2: 0.47 0.04 0.01 0.02 0.11 0.01 0.11 0.00 0.24 0.23
8.4: 0.51 0.04 0.00 0.02 0.13 0.01 0.11 0.00 0.26 0.25
8.6: 0.45 0.04 0.00 0.01 0.12 0.01 0.08 0.00 0.22 0.22
8.8: 0.50 0.04 0.01 0.02 0.13 0.01 0.11 0.00 0.25 0.24
9.0: 0.48 0.04 0.00 0.01 0.14 0.01 0.11 0.00 0.25 0.23
9.2: 0.44 0.04 0.00 0.01 0.11 0.00 0.11 0.00 0.22 0.22
9.4: 0.48 0.05 0.01 0.01 0.10 0.00 0.14 0.00 0.24 0.24
9.6: 0.36 0.04 0.01 0.01 0.06 0.00 0.12 0.00 0.16 0.20
9.8: 0.38 0.04 0.01 0.01 0.05 0.00 0.12 0.00 0.19 0.19
10.0: 0.35 0.04 0.01 0.01 0.03 0.00 0.10 0.00 0.18 0.17
10.2: 0.34 0.04 0.01 0.01 0.01 0.00 0.10 0.00 0.18 0.15
10.4: 0.39 0.05 0.01 0.02 0.01 0.00 0.11 0.00 0.20 0.18
10.6: 0.30 0.04 0.01 0.01 0.01 0.00 0.09 0.00 0.15 0.15
10.8: 0.28 0.04 0.01 0.01 0.01 0.00 0.07 0.00 0.13 0.15
11.0: 0.26 0.03 0.01 0.01 0.01 0.00 0.06 0.00 0.14 0.12
11.2: 0.28 0.04 0.00 0.01 0.01 0.00 0.07 0.00 0.14 0.14
11.4: 0.28 0.04 0.00 0.02 0.01 0.00 0.04 0.00 0.13 0.14

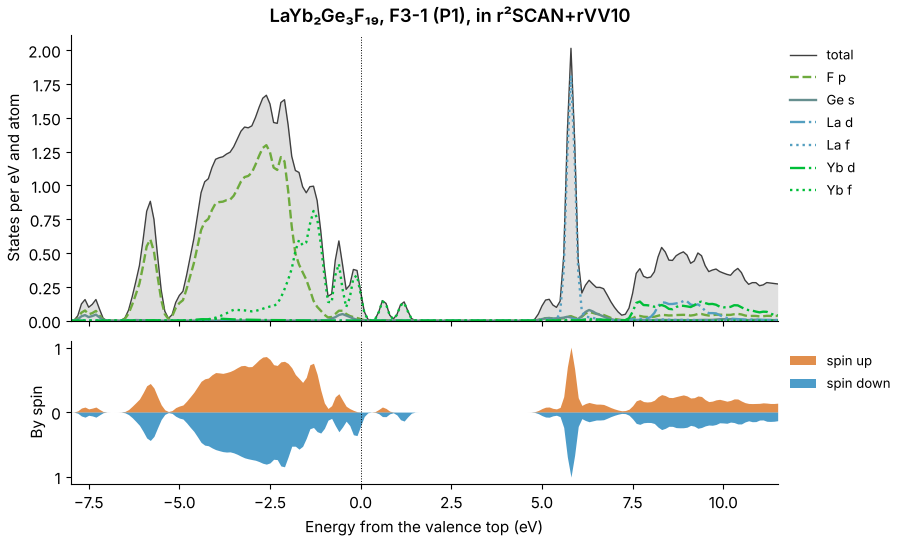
Density of states of F3-1, smeared by 0.1 eV. The gap on the k-mesh is 0.62 eV. The valence top has most weight on Yb f, and the conduction bottom on Yb f. No bands along a path were calculated for this cell of 50 atoms.

S16, an ordered state, has 50 atoms in the cell that was calculated.
Its relaxation, from the learned potential's structure, with the volume in Å³/atom, the pressure in GPa, the largest force in eV/Å and the energy in meV/atom above the last step's:
13.996 +1.48 0.520 +2.86
13.718 +2.09 0.497 +2.38
13.784 -0.17 0.143 +0.78
13.917 -0.74 0.161 +0.48
13.818 +0.28 0.104 +0.08
13.772 +0.22 0.048 +0.04
13.708 -0.06 0.124 +0.51
13.768 +0.10 0.036 0.00
Relaxed:
Pc; a 7.893, b 5.350, c 16.379, α 90.0, β 95.5, γ 90.0
La 2a 0.515 0.710 0.641
Yb 2a 0.002 0.753 0.909
Yb 2a 0.295 0.255 0.799
Ge 2a 0.043 0.747 0.589
Ge 2a 0.501 0.774 0.951
Ge 2a 0.814 0.277 0.746
F 2a 0.592 0.352 0.758
F 2a 0.437 0.593 0.861
F 2a 0.535 0.507 0.511
F 2a 0.373 0.011 0.705
F 2a 0.992 0.462 0.523
F 2a 0.261 0.751 0.553
F 2a 0.567 0.043 0.541
F 2a 0.295 0.511 0.698
F 2a 0.974 0.945 0.496
F 2a 0.030 0.244 0.723
F 2a 0.160 0.919 0.827
F 2a 0.719 0.747 0.927
F 2a 0.284 0.788 0.976
F 2a 0.863 0.577 0.796
F 2a 0.844 0.110 0.840
F 2a 0.477 0.060 0.891
F 2a 0.132 0.412 0.882
F 2a 0.771 0.443 0.649
F 2a 0.748 0.990 0.694
La has 7 F at 2.27–2.48 Å; Yb has 8 F at 2.12–2.56 Å; Ge has 3 or 6 F at 1.77–1.89 Å.
By those neighbours, no two La share an anion; the Yb polyhedra share corners with one another and form chains; no two Ge share an anion. All the bonds between cations and anions together form a three-dimensional network.

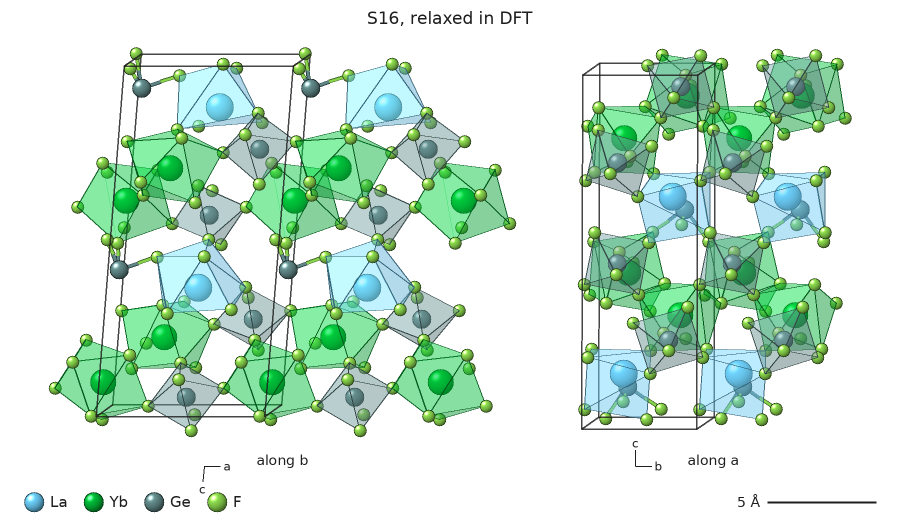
S16, relaxed in DFT, seen along b (left) and along a (right), with its conventional cell outlined. Polyhedra are drawn round La, Yb and Ge where four to nine neighbours enclose it.

Volume 13.77 Å³/atom. Energy +2.8 meV/atom above DFT's lowest, where the learned potential had +3.5 above its own lowest of these.
On the final k-mesh, 3×2×1, the largest force is 0.033 eV/Å.
The gap is 0.60 eV, and direct.
The valence top lies at k = (0.333, 0.500, 0.000) in the calculated cell's axes in the down spin, and is 40% F p, 36% Ge s, 13% Ge p and 8% Yb f. Its inverse masses along x, y and z are 0.03, 0.05 and 0.07 per electron mass.
The conduction bottom lies at k = (0.333, 0.500, 0.000) in the calculated cell's axes in the down spin, and is 97% Yb f, 2-fold degenerate or nearly so. Its inverse masses along x, y and z, as a mean over those bands, are 0.01, 0.02 and 0.00 per electron mass.
The net moment's size is 4.00 μB for the 50 atoms, with Yb 0.89 to 0.91 in the atoms' spheres.
The relaxation and the bands in r²SCAN+rVV10 took 12490 s on 60 CPU cores (Intel(R) Xeon(R) Processor), not counting earlier runs of it.
The density of states per eV and atom, smeared by 0.1 eV, against the energy in eV from the valence top. An orbital's share counts only what lies in the atoms' spheres. Energies with no states are left out. Columns: total, F p, Ge s, Ge p, La d, La f, Yb d, Yb f, up, down.
-7.6: 0.15 0.07 0.04 0.00 0.00 0.00 0.00 0.00 0.08 0.07
-7.4: 0.24 0.11 0.07 0.00 0.00 0.00 0.00 0.00 0.11 0.13
-7.2: 0.01 0.00 0.00 0.00 0.00 0.00 0.00 0.00 0.00 0.00
-6.6: 0.18 0.12 0.00 0.02 0.00 0.00 0.00 0.00 0.09 0.09
-6.4: 0.76 0.51 0.00 0.10 0.00 0.00 0.00 0.00 0.38 0.38
-6.2: 0.82 0.56 0.00 0.11 0.00 0.00 0.00 0.00 0.41 0.41
-6.0: 0.59 0.40 0.00 0.08 0.00 0.00 0.00 0.00 0.29 0.30
-5.8: 0.06 0.04 0.00 0.01 0.00 0.00 0.00 0.00 0.03 0.03
-5.2: 0.21 0.15 0.00 0.01 0.00 0.00 0.00 0.00 0.12 0.09
-5.0: 0.68 0.47 0.00 0.02 0.00 0.00 0.01 0.00 0.34 0.34
-4.8: 0.98 0.69 0.00 0.02 0.00 0.00 0.01 0.01 0.49 0.49
-4.6: 1.02 0.74 0.00 0.01 0.00 0.00 0.01 0.01 0.51 0.51
-4.4: 1.12 0.82 0.00 0.01 0.01 0.00 0.01 0.01 0.57 0.54
-4.2: 1.20 0.88 0.00 0.01 0.00 0.00 0.01 0.02 0.61 0.58
-4.0: 1.17 0.86 0.00 0.00 0.00 0.00 0.01 0.04 0.61 0.56
-3.8: 1.36 1.00 0.00 0.00 0.00 0.00 0.01 0.06 0.69 0.67
-3.6: 1.42 1.06 0.00 0.00 0.00 0.00 0.01 0.06 0.72 0.70
-3.4: 1.43 1.08 0.00 0.00 0.00 0.00 0.01 0.07 0.71 0.71
-3.2: 1.52 1.15 0.00 0.00 0.00 0.00 0.00 0.10 0.81 0.72
-3.0: 1.65 1.27 0.00 0.00 0.00 0.00 0.00 0.10 0.84 0.80
-2.8: 1.64 1.29 0.00 0.00 0.00 0.00 0.00 0.08 0.84 0.81
-2.6: 1.62 1.29 0.00 0.00 0.00 0.00 0.00 0.08 0.83 0.78
-2.4: 1.44 1.11 0.00 0.00 0.00 0.00 0.00 0.12 0.74 0.69
-2.2: 0.94 0.68 0.00 0.00 0.00 0.00 0.00 0.12 0.46 0.48
-2.0: 0.41 0.18 0.00 0.00 0.00 0.00 0.00 0.20 0.27 0.13
-1.8: 1.33 0.12 0.00 0.00 0.00 0.00 0.00 1.18 1.11 0.22
-1.6: 1.51 0.20 0.00 0.00 0.00 0.00 0.00 1.27 0.95 0.56
-1.4: 0.53 0.07 0.00 0.00 0.00 0.00 0.00 0.45 0.16 0.37
-1.2: 0.05 0.00 0.00 0.00 0.00 0.00 0.00 0.05 0.00 0.05
-0.8: 0.23 0.01 0.00 0.00 0.00 0.00 0.00 0.22 0.00 0.23
-0.6: 0.79 0.02 0.00 0.00 0.00 0.00 0.00 0.76 0.00 0.79
-0.4: 0.17 0.01 0.00 0.00 0.00 0.00 0.00 0.16 0.00 0.17
-0.2: 0.11 0.03 0.03 0.01 0.00 0.00 0.00 0.01 0.06 0.04
0.0: 0.28 0.09 0.08 0.03 0.00 0.00 0.00 0.01 0.13 0.15
0.2: 0.02 0.01 0.01 0.00 0.00 0.00 0.00 0.00 0.01 0.01
0.4: 0.02 0.00 0.00 0.00 0.00 0.00 0.00 0.02 0.00 0.02
0.6: 0.23 0.01 0.00 0.00 0.00 0.00 0.00 0.22 0.00 0.23
0.8: 0.15 0.00 0.00 0.00 0.00 0.00 0.00 0.14 0.00 0.15
4.8: 0.02 0.00 0.00 0.00 0.00 0.02 0.00 0.00 0.01 0.01
5.0: 0.78 0.01 0.02 0.00 0.00 0.69 0.00 0.00 0.39 0.39
5.2: 1.73 0.03 0.02 0.00 0.01 1.56 0.00 0.00 0.86 0.86
5.4: 0.37 0.02 0.02 0.00 0.00 0.29 0.00 0.00 0.19 0.19
5.6: 0.20 0.04 0.06 0.00 0.00 0.03 0.01 0.00 0.10 0.10
5.8: 0.35 0.09 0.11 0.01 0.01 0.03 0.01 0.00 0.17 0.17
6.0: 0.14 0.04 0.05 0.00 0.01 0.01 0.01 0.00 0.07 0.08
6.2: 0.02 0.00 0.00 0.00 0.00 0.00 0.00 0.00 0.01 0.01
6.4: 0.27 0.03 0.00 0.05 0.04 0.01 0.01 0.00 0.14 0.13
6.6: 0.41 0.05 0.01 0.07 0.06 0.01 0.01 0.00 0.21 0.21
6.8: 0.30 0.03 0.01 0.05 0.07 0.00 0.01 0.00 0.15 0.15
7.0: 0.19 0.02 0.00 0.04 0.04 0.00 0.01 0.00 0.09 0.10
7.2: 0.08 0.01 0.00 0.01 0.03 0.00 0.00 0.00 0.04 0.04
7.4: 0.29 0.02 0.01 0.02 0.10 0.00 0.02 0.00 0.14 0.15
7.6: 0.34 0.03 0.00 0.01 0.03 0.00 0.13 0.00 0.16 0.18
7.8: 0.52 0.04 0.01 0.01 0.07 0.00 0.17 0.00 0.27 0.25
8.0: 0.50 0.05 0.01 0.02 0.14 0.01 0.09 0.00 0.25 0.25
8.2: 0.26 0.02 0.01 0.02 0.08 0.00 0.03 0.00 0.13 0.13
8.4: 0.26 0.02 0.00 0.01 0.03 0.00 0.09 0.00 0.14 0.13
8.6: 0.50 0.04 0.01 0.02 0.05 0.00 0.17 0.00 0.27 0.23
8.8: 0.49 0.04 0.01 0.02 0.04 0.00 0.17 0.00 0.25 0.24
9.0: 0.44 0.04 0.01 0.02 0.04 0.00 0.15 0.00 0.25 0.19
9.2: 0.61 0.06 0.01 0.03 0.07 0.00 0.21 0.00 0.31 0.30
9.4: 0.49 0.05 0.01 0.02 0.06 0.00 0.18 0.00 0.24 0.24
9.6: 0.40 0.05 0.01 0.01 0.04 0.00 0.14 0.00 0.19 0.21
9.8: 0.37 0.05 0.01 0.01 0.03 0.00 0.11 0.00 0.16 0.21
10.0: 0.30 0.04 0.01 0.01 0.02 0.00 0.07 0.00 0.13 0.16
10.2: 0.20 0.03 0.01 0.01 0.01 0.00 0.03 0.00 0.09 0.10
10.4: 0.27 0.03 0.01 0.01 0.01 0.00 0.04 0.00 0.15 0.12

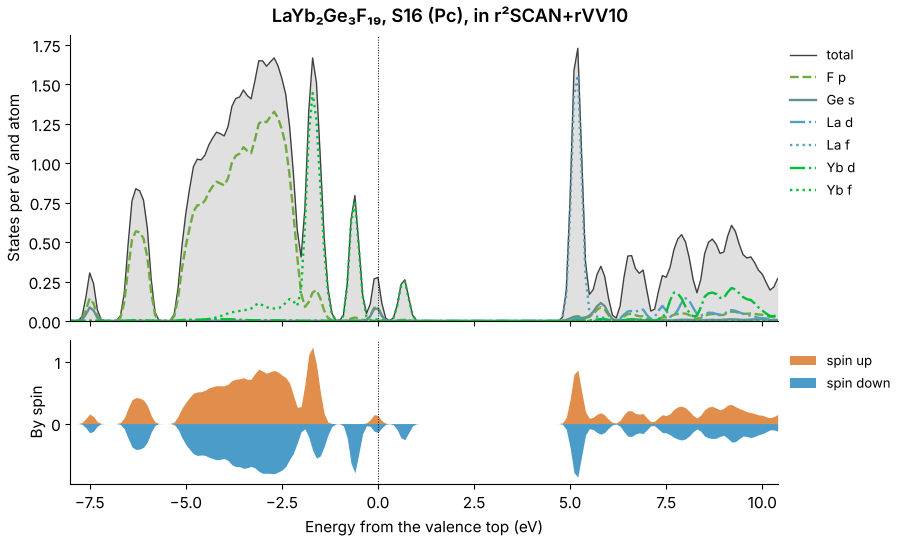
Density of states of S16, smeared by 0.1 eV. The gap on the k-mesh is 0.60 eV. The valence top has most weight on F p, and the conduction bottom on Yb f. No bands along a path were calculated for this cell of 50 atoms.

S25, an ordered state, has 25 atoms in the cell that was calculated.
Its relaxation, from the learned potential's structure, with the volume in Å³/atom, the pressure in GPa, the largest force in eV/Å and the energy in meV/atom above the last step's:
13.797 +1.57 0.500 +2.88
13.523 +2.12 0.459 +2.85
13.723 +0.01 0.070 +0.46
13.667 +0.05 0.108 +0.18
13.589 +0.27 0.090 +0.19
13.491 +0.66 0.133 +0.52
13.583 +0.46 0.082 0.00
The relaxation didn't finish. Its last structure:
P1; a 5.311, b 7.819, c 9.096, α 107.3, β 106.2, γ 95.5
La 0.343 0.419 0.527
Yb 0.696 0.510 0.238
Yb 0.180 0.078 0.016
Ge 0.796 0.042 0.324
Ge 0.497 0.952 0.690
Ge 0.041 0.528 0.923
F 0.531 0.266 0.028
F 0.086 0.123 0.503
F 0.852 0.596 0.061
F 0.699 0.567 0.485
F 0.014 0.987 0.201
F 0.866 0.274 0.312
F 0.732 0.443 0.756
F 0.407 0.720 0.695
F 0.118 0.588 0.370
F 0.075 0.752 0.908
F 0.747 0.989 0.896
F 0.008 0.306 0.948
F 0.214 0.004 0.775
F 0.751 0.824 0.344
F 0.515 0.970 0.140
F 0.590 0.133 0.441
F 0.345 0.600 0.095
F 0.336 0.313 0.246
F 0.215 0.449 0.781
La has 9 F at 2.30–2.73 Å; Yb has 8 F at 2.15–2.39 Å; Ge has 3 or 6 F at 1.77–1.90 Å.
By those neighbours, no two La share an anion; the Yb polyhedra share edges with one another and form isolated groups; no two Ge share an anion. All the bonds between cations and anions together form a three-dimensional network.

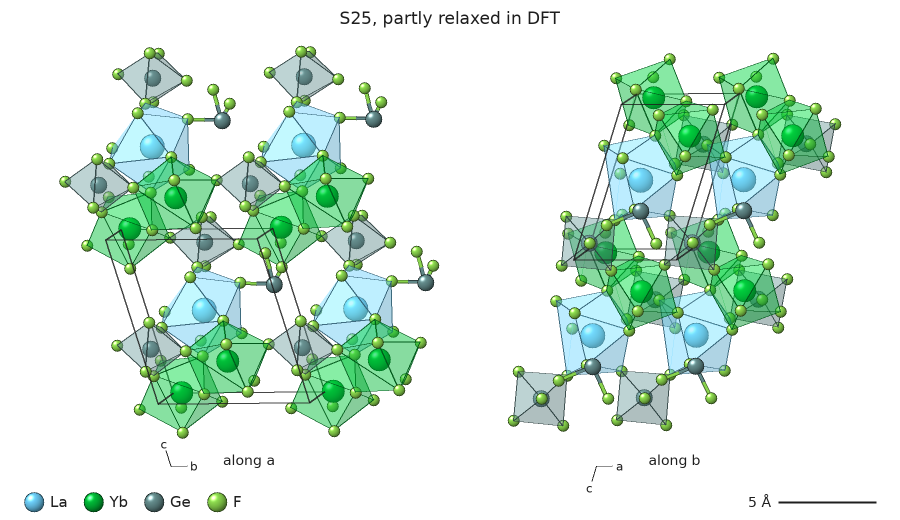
S25, partly relaxed in DFT, seen along a (left) and along b (right), with its conventional cell outlined. Polyhedra are drawn round La, Yb and Ge where four to nine neighbours enclose it.

Volume 13.58 Å³/atom. Energy +4.1 meV/atom above DFT's lowest, where the learned potential had +4.6 above its own lowest of these.
On the final k-mesh, 5×3×3, the largest force is 0.086 eV/Å.
The gap is 0.56 eV, and direct to within 0.005 eV.
The valence top lies at R_2 in the down spin, and is 42% F p, 37% Ge s, 14% Ge p and 5% Yb f. Its inverse masses along x, y and z are 0.17, 0.03 and 0.05 per electron mass.
The conduction bottom lies at Y in the down spin, and is 97% Yb f. Its inverse masses along x, y and z are 0.05, 0.01 and 0.01 per electron mass.
The net moment's size is 0.00 μB for the 25 atoms, with Yb -0.91 to 0.90 in the atoms' spheres.
The relaxation and the bands in r²SCAN+rVV10 took 12479 s on 16 CPU cores (AMD EPYC), not counting earlier runs of it.
The bands nearest the valence top, in eV from it, for the up spin:
Γ: -1.55 -1.46 -1.38 -1.29 -0.51 -0.47 -0.44 -0.16 0.80 5.27 5.43 5.46 5.47 5.50 5.55 5.57
X: -1.56 -1.46 -1.37 -1.29 -0.51 -0.47 -0.44 -0.09 0.80 5.38 5.46 5.48 5.50 5.51 5.54 5.61
Y: -1.66 -1.44 -1.39 -1.31 -0.51 -0.47 -0.44 -0.03 0.79 5.42 5.44 5.46 5.51 5.53 5.55 5.58
Z: -1.56 -1.46 -1.37 -1.29 -0.50 -0.47 -0.44 -0.10 0.80 5.29 5.46 5.47 5.49 5.51 5.55 5.57
R_2: -1.67 -1.45 -1.39 -1.30 -0.51 -0.47 -0.44 -0.03 0.80 5.43 5.44 5.46 5.51 5.52 5.55 5.58
T_2: -1.67 -1.44 -1.38 -1.31 -0.51 -0.47 -0.44 -0.04 0.79 5.42 5.44 5.46 5.52 5.52 5.55 5.58
U_2: -1.55 -1.46 -1.38 -1.30 -0.50 -0.47 -0.44 -0.08 0.80 5.36 5.46 5.48 5.49 5.54 5.54 5.61
V_2: -1.67 -1.44 -1.38 -1.30 -0.51 -0.46 -0.44 -0.04 0.80 5.43 5.45 5.46 5.51 5.52 5.57 5.59
0.5 of the way from Γ to X: -1.55 -1.46 -1.37 -1.29 -0.51 -0.47 -0.44 -0.12 0.80 5.34 5.45 5.47 5.48 5.50 5.55 5.59
0.5 of the way from Y to Γ: -1.62 -1.46 -1.37 -1.30 -0.51 -0.47 -0.44 -0.08 0.80 5.37 5.45 5.47 5.50 5.52 5.55 5.60
0.5 of the way from Γ to Z: -1.55 -1.46 -1.37 -1.29 -0.50 -0.47 -0.44 -0.13 0.80 5.28 5.45 5.47 5.47 5.50 5.55 5.57
0.5 of the way from R_2 to Γ: -1.62 -1.46 -1.38 -1.31 -0.51 -0.47 -0.44 -0.08 0.80 5.39 5.45 5.46 5.50 5.52 5.56 5.59
0.5 of the way from Γ to T_2: -1.62 -1.46 -1.37 -1.30 -0.51 -0.47 -0.44 -0.09 0.80 5.38 5.43 5.47 5.49 5.52 5.55 5.59
0.5 of the way from U_2 to Γ: -1.55 -1.46 -1.38 -1.30 -0.51 -0.47 -0.44 -0.11 0.80 5.34 5.46 5.47 5.48 5.50 5.55 5.59
0.5 of the way from Γ to V_2: -1.63 -1.46 -1.37 -1.30 -0.51 -0.47 -0.44 -0.07 0.80 5.40 5.45 5.47 5.49 5.53 5.54 5.60
The bands nearest the valence top, in eV from it, for the down spin:
Γ: -1.54 -1.46 -1.40 -1.38 -0.72 -0.68 -0.65 -0.15 0.59 5.27 5.43 5.46 5.47 5.50 5.55 5.57
X: -1.55 -1.45 -1.40 -1.38 -0.72 -0.68 -0.65 -0.09 0.60 5.38 5.46 5.48 5.50 5.51 5.54 5.61
Y: -1.52 -1.51 -1.44 -1.40 -0.71 -0.70 -0.64 0.00 0.57 5.42 5.44 5.46 5.51 5.53 5.55 5.58
Z: -1.55 -1.47 -1.39 -1.38 -0.72 -0.68 -0.65 -0.09 0.59 5.29 5.46 5.47 5.49 5.51 5.55 5.57
R_2: -1.53 -1.50 -1.44 -1.40 -0.71 -0.70 -0.64 0.01 0.57 5.43 5.44 5.46 5.51 5.52 5.55 5.58
T_2: -1.52 -1.50 -1.43 -1.39 -0.71 -0.70 -0.64 0.00 0.57 5.42 5.44 5.46 5.52 5.52 5.55 5.58
U_2: -1.55 -1.46 -1.41 -1.38 -0.72 -0.68 -0.65 -0.08 0.60 5.36 5.46 5.48 5.49 5.54 5.54 5.61
V_2: -1.52 -1.50 -1.43 -1.39 -0.71 -0.70 -0.64 0.00 0.57 5.43 5.45 5.46 5.51 5.52 5.57 5.59
0.5 of the way from Γ to X: -1.55 -1.46 -1.40 -1.38 -0.72 -0.68 -0.65 -0.12 0.59 5.34 5.45 5.47 5.48 5.50 5.55 5.59
0.5 of the way from Y to Γ: -1.54 -1.49 -1.43 -1.39 -0.72 -0.69 -0.65 -0.06 0.58 5.37 5.45 5.47 5.50 5.52 5.55 5.60
0.5 of the way from Γ to Z: -1.55 -1.47 -1.40 -1.38 -0.72 -0.68 -0.65 -0.12 0.59 5.28 5.45 5.47 5.47 5.50 5.55 5.57
0.5 of the way from R_2 to Γ: -1.54 -1.49 -1.43 -1.39 -0.72 -0.69 -0.65 -0.06 0.58 5.39 5.45 5.46 5.50 5.52 5.56 5.59
0.5 of the way from Γ to T_2: -1.54 -1.49 -1.42 -1.38 -0.72 -0.69 -0.65 -0.07 0.58 5.38 5.43 5.47 5.49 5.52 5.55 5.59
0.5 of the way from U_2 to Γ: -1.55 -1.46 -1.41 -1.38 -0.72 -0.68 -0.65 -0.11 0.59 5.34 5.46 5.47 5.48 5.50 5.55 5.59
0.5 of the way from Γ to V_2: -1.53 -1.49 -1.42 -1.38 -0.72 -0.69 -0.65 -0.06 0.58 5.40 5.45 5.47 5.49 5.53 5.54 5.60
The density of states per eV and atom, smeared by 0.1 eV, against the energy in eV from the valence top. An orbital's share counts only what lies in the atoms' spheres. Energies with no states are left out. Columns: total, F p, Ge s, Ge p, La d, La f, Yb d, Yb f, up, down.
-7.6: 0.06 0.03 0.02 0.00 0.00 0.00 0.00 0.00 0.03 0.02
-7.4: 0.31 0.14 0.09 0.01 0.00 0.00 0.00 0.00 0.15 0.15
-7.2: 0.04 0.02 0.01 0.00 0.00 0.00 0.00 0.00 0.02 0.02
-6.8: 0.03 0.02 0.00 0.00 0.00 0.00 0.00 0.00 0.01 0.02
-6.6: 0.30 0.21 0.00 0.04 0.00 0.00 0.00 0.00 0.15 0.15
-6.4: 0.41 0.28 0.00 0.05 0.00 0.00 0.00 0.00 0.21 0.20
-6.2: 0.36 0.24 0.00 0.05 0.00 0.00 0.00 0.00 0.18 0.18
-6.0: 0.89 0.61 0.00 0.11 0.00 0.00 0.00 0.00 0.44 0.45
-5.8: 0.39 0.27 0.00 0.05 0.00 0.00 0.00 0.00 0.19 0.19
-5.6: 0.02 0.02 0.00 0.00 0.00 0.00 0.00 0.00 0.01 0.01
-5.4: 0.01 0.01 0.00 0.00 0.00 0.00 0.00 0.00 0.01 0.00
-5.2: 0.28 0.20 0.00 0.01 0.00 0.00 0.00 0.00 0.15 0.13
-5.0: 0.62 0.43 0.00 0.02 0.00 0.00 0.01 0.00 0.31 0.31
-4.8: 0.62 0.44 0.00 0.01 0.00 0.00 0.01 0.00 0.31 0.31
-4.6: 0.81 0.58 0.00 0.01 0.00 0.00 0.01 0.01 0.40 0.41
-4.4: 0.99 0.72 0.00 0.01 0.00 0.00 0.01 0.01 0.49 0.49
-4.2: 1.12 0.82 0.00 0.01 0.00 0.00 0.01 0.02 0.57 0.56
-4.0: 1.23 0.91 0.00 0.01 0.00 0.00 0.01 0.03 0.61 0.62
-3.8: 1.22 0.90 0.00 0.00 0.00 0.00 0.01 0.04 0.60 0.62
-3.6: 1.27 0.93 0.00 0.00 0.00 0.00 0.01 0.07 0.64 0.63
-3.4: 1.24 0.90 0.00 0.00 0.00 0.00 0.01 0.11 0.62 0.62
-3.2: 1.48 1.10 0.00 0.00 0.00 0.00 0.01 0.10 0.73 0.74
-3.0: 1.57 1.21 0.00 0.00 0.00 0.00 0.01 0.08 0.80 0.77
-2.8: 1.64 1.28 0.00 0.00 0.00 0.00 0.01 0.08 0.82 0.82
-2.6: 1.55 1.22 0.00 0.00 0.00 0.00 0.01 0.08 0.77 0.78
-2.4: 1.40 1.10 0.00 0.00 0.00 0.00 0.00 0.09 0.71 0.70
-2.2: 1.10 0.82 0.00 0.00 0.00 0.00 0.00 0.12 0.55 0.55
-2.0: 1.11 0.55 0.00 0.00 0.00 0.00 0.00 0.44 0.63 0.48
-1.8: 1.48 0.38 0.00 0.00 0.00 0.00 0.00 1.01 0.92 0.56
-1.6: 1.33 0.29 0.00 0.00 0.00 0.00 0.00 0.98 0.43 0.90
-1.4: 0.97 0.26 0.00 0.00 0.00 0.00 0.00 0.66 0.41 0.56
-1.2: 0.19 0.04 0.00 0.00 0.00 0.00 0.00 0.13 0.14 0.05
-1.0: 0.01 0.00 0.00 0.00 0.00 0.00 0.00 0.01 0.00 0.00
-0.8: 0.25 0.01 0.00 0.00 0.00 0.00 0.00 0.24 0.00 0.25
-0.6: 0.54 0.02 0.00 0.00 0.00 0.00 0.00 0.51 0.21 0.33
-0.4: 0.38 0.02 0.00 0.00 0.00 0.00 0.00 0.36 0.37 0.01
-0.2: 0.14 0.04 0.03 0.01 0.00 0.00 0.00 0.02 0.08 0.05
0.0: 0.26 0.08 0.07 0.03 0.00 0.00 0.00 0.01 0.12 0.13
0.2: 0.02 0.00 0.00 0.00 0.00 0.00 0.00 0.00 0.01 0.01
0.4: 0.03 0.00 0.00 0.00 0.00 0.00 0.00 0.03 0.00 0.03
0.6: 0.18 0.01 0.00 0.00 0.00 0.00 0.00 0.17 0.02 0.16
0.8: 0.17 0.00 0.00 0.00 0.00 0.00 0.00 0.17 0.16 0.01
1.0: 0.02 0.00 0.00 0.00 0.00 0.00 0.00 0.02 0.02 0.00
5.2: 0.10 0.01 0.01 0.00 0.00 0.07 0.00 0.00 0.05 0.05
5.4: 1.34 0.03 0.04 0.00 0.01 1.16 0.00 0.00 0.67 0.67
5.6: 1.41 0.04 0.04 0.00 0.01 1.22 0.00 0.00 0.70 0.70
5.8: 0.30 0.04 0.06 0.01 0.00 0.12 0.01 0.00 0.15 0.15
6.0: 0.22 0.05 0.06 0.01 0.01 0.03 0.01 0.00 0.11 0.11
6.2: 0.25 0.05 0.06 0.02 0.01 0.02 0.01 0.00 0.13 0.12
6.4: 0.33 0.05 0.03 0.07 0.01 0.01 0.01 0.00 0.17 0.16
6.6: 0.17 0.02 0.01 0.04 0.00 0.00 0.00 0.00 0.08 0.08
6.8: 0.20 0.02 0.01 0.05 0.01 0.00 0.01 0.00 0.10 0.10
7.0: 0.18 0.02 0.00 0.02 0.04 0.00 0.01 0.00 0.09 0.09
7.2: 0.30 0.02 0.00 0.02 0.08 0.00 0.04 0.00 0.15 0.15
7.4: 0.27 0.02 0.00 0.01 0.05 0.00 0.09 0.00 0.14 0.14
7.6: 0.35 0.03 0.00 0.01 0.03 0.00 0.14 0.00 0.18 0.18
7.8: 0.39 0.03 0.01 0.01 0.08 0.00 0.11 0.00 0.20 0.19
8.0: 0.21 0.02 0.00 0.01 0.07 0.00 0.03 0.00 0.11 0.10
8.2: 0.21 0.02 0.01 0.02 0.05 0.00 0.02 0.00 0.11 0.10
8.4: 0.24 0.02 0.01 0.02 0.07 0.00 0.04 0.00 0.12 0.12
8.6: 0.33 0.02 0.00 0.01 0.10 0.00 0.08 0.00 0.16 0.17
8.8: 0.41 0.03 0.00 0.01 0.09 0.00 0.12 0.00 0.21 0.21
9.0: 0.53 0.04 0.01 0.02 0.09 0.00 0.16 0.00 0.26 0.27
9.2: 0.53 0.05 0.01 0.02 0.09 0.00 0.16 0.00 0.27 0.26
9.4: 0.62 0.06 0.01 0.02 0.09 0.00 0.21 0.00 0.31 0.30
9.6: 0.46 0.05 0.01 0.02 0.05 0.00 0.16 0.00 0.22 0.24
9.8: 0.38 0.04 0.01 0.02 0.02 0.00 0.13 0.00 0.19 0.19
10.0: 0.37 0.05 0.01 0.02 0.02 0.00 0.13 0.00 0.18 0.19
10.2: 0.42 0.05 0.01 0.02 0.02 0.00 0.15 0.00 0.20 0.22
10.4: 0.45 0.06 0.01 0.02 0.02 0.00 0.15 0.00 0.24 0.22

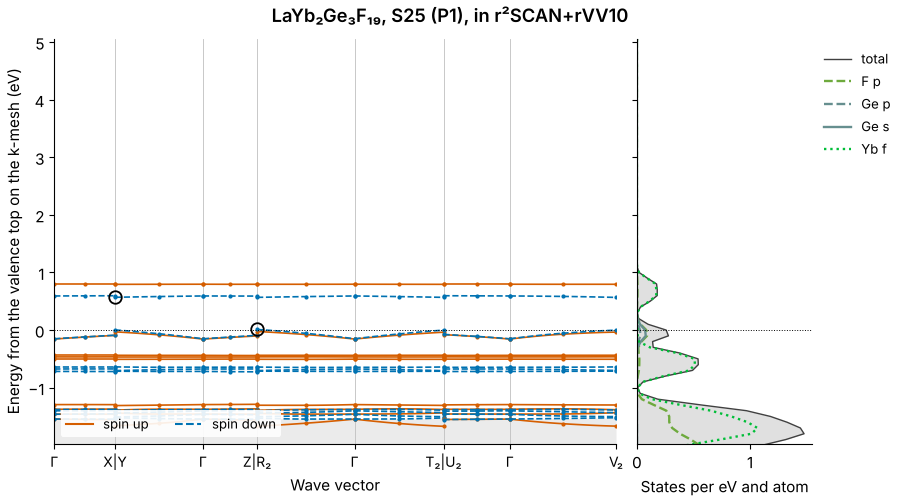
Bands and density of states of S25, in its cell of 25 atoms. The gap is 0.56 eV and direct to within 0.005 eV. The valence top lies at R₂ with most weight on F p, and the conduction bottom at Y with most on Yb f. Dots are calculated levels and lines join them in order of energy; only 16 bands round the valence top were kept for each spin, and any others lie in the grey areas. Rings mark the band edges.

S28, an ordered state, has 50 atoms in the cell that was calculated.
The relaxation didn't finish. Its last structure:
P1; a 7.831, b 7.919, c 11.603, α 72.6, β 89.7, γ 79.4
La 0.367 0.989 0.747
La 0.509 0.217 0.146
Yb 0.890 0.828 0.129
Yb 0.978 0.416 0.454
Yb 0.483 0.420 0.451
Yb 0.996 0.360 0.778
Ge 0.485 0.433 0.783
Ge 0.183 0.885 0.442
Ge 0.980 0.312 0.141
Ge 0.908 0.876 0.780
Ge 0.407 0.753 0.116
Ge 0.655 0.857 0.447
F 0.426 0.373 0.938
F 0.294 0.884 0.580
F 0.255 0.463 0.738
F 0.469 0.169 0.574
F 0.134 0.834 0.824
F 0.968 0.670 0.314
F 0.521 0.200 0.796
F 0.416 0.934 0.374
F 0.936 0.296 0.299
F 0.236 0.356 0.403
F 0.981 0.072 0.171
F 0.537 0.485 0.626
F 0.170 0.808 0.085
F 0.559 0.285 0.319
F 0.193 0.139 0.865
F 0.883 0.112 0.774
F 0.383 0.970 0.136
F 0.206 0.257 0.184
F 0.985 0.546 0.117
F 0.863 0.829 0.940
F 0.116 0.243 0.629
F 0.682 0.895 0.747
F 0.704 0.060 0.045
F 0.715 0.403 0.825
F 0.409 0.540 0.096
F 0.936 0.635 0.800
F 0.761 0.295 0.498
F 0.713 0.949 0.283
F 0.260 0.636 0.483
F 0.454 0.840 0.962
F 0.953 0.923 0.625
F 0.753 0.369 0.103
F 0.658 0.637 0.412
F 0.917 0.542 0.594
F 0.461 0.661 0.780
F 0.022 0.332 0.986
F 0.643 0.709 0.154
F 0.376 0.654 0.274
La has 8 or 9 F at 2.28–2.59 Å; Yb has 6 to 8 F at 2.09–2.36 Å; Ge has 3 or 6 F at 1.76–2.04 Å.
By those neighbours, no two La share an anion; the Yb polyhedra share corners and edges with one another and form chains; the Ge polyhedra share corners with one another and form isolated groups. All the bonds between cations and anions together form a three-dimensional network.
Volume 13.48 Å³/atom. Energy +5.2 meV/atom above DFT's lowest, where the learned potential had +4.7 above its own lowest of these.
On the final k-mesh, 2×2×1, the largest force is 0.146 eV/Å.
The gap is 0.57 eV, and the smallest direct one 0.57 eV.
The valence top lies at k = (0.000, 0.500, 0.000) in the calculated cell's axes in the down spin, and is 40% F p, 36% Ge s, 14% Ge p and 10% Yb f. Its inverse masses along x, y and z are 0.55, 0.05 and -0.01 per electron mass.
The conduction bottom lies at k = (0.500, 0.500, 0.000) in the calculated cell's axes in the up spin, and is 97% Yb f. Its inverse masses along x, y and z are 0.00, 0.00 and 0.00 per electron mass.
The net moment's size is 2.00 μB for the 50 atoms, with Yb -0.91 to 0.91 in the atoms' spheres.
The relaxation and the bands in r²SCAN+rVV10 took 12147 s on 60 CPU cores (AMD EPYC), not counting earlier runs of it.

S30, an ordered state, has 50 atoms in the cell that was calculated.
The relaxation didn't finish. Its last structure:
P1; a 5.146, b 7.964, c 16.803, α 94.7, β 90.1, γ 90.1
La 0.804 0.022 0.913
La 0.308 0.309 0.785
Yb 0.833 0.533 0.619
Yb 0.309 0.023 0.404
Yb 0.821 0.331 0.297
Yb 0.312 0.519 0.136
Ge 0.801 0.078 0.582
Ge 0.799 0.518 0.959
Ge 0.294 0.812 0.738
Ge 0.303 0.059 0.104
Ge 0.313 0.528 0.450
Ge 0.791 0.818 0.249
F 0.218 0.606 0.767
F 0.062 0.454 0.895
F 0.015 0.586 0.503
F 0.632 0.411 0.704
F 0.987 0.009 0.489
F 0.768 0.295 0.546
F 0.481 0.567 0.545
F 0.120 0.365 0.658
F 0.500 0.024 0.523
F 0.341 0.022 0.708
F 0.738 0.195 0.810
F 0.856 0.732 0.938
F 0.762 0.303 0.981
F 0.005 0.885 0.789
F 0.489 0.852 0.825
F 0.573 0.495 0.879
F 0.238 0.128 0.887
F 0.101 0.753 0.648
F 0.582 0.741 0.682
F 0.489 0.876 0.299
F 0.613 0.472 0.402
F 0.535 0.576 0.027
F 0.009 0.384 0.188
F 0.483 0.971 0.013
F 0.327 0.277 0.065
F 0.016 0.556 0.044
F 0.750 0.613 0.283
F 0.000 0.022 0.044
F 0.815 0.023 0.215
F 0.154 0.181 0.319
F 0.364 0.747 0.434
F 0.255 0.311 0.467
F 0.506 0.362 0.215
F 0.983 0.872 0.336
F 0.136 0.502 0.357
F 0.654 0.152 0.372
F 0.593 0.738 0.163
F 0.078 0.741 0.193
La has 8 F at 2.31–2.54 Å; Yb has 7 or 8 F at 2.08–2.47 Å; Ge has 3 or 6 F at 1.78–1.91 Å.
By those neighbours, the La polyhedra share corners with one another and form chains; the Yb polyhedra share corners with one another and form isolated groups and chains; no two Ge share an anion. All the bonds between cations and anions together form a three-dimensional network.
Volume 13.73 Å³/atom. Energy +6.7 meV/atom above DFT's lowest, where the learned potential had +5.0 above its own lowest of these.
On the final k-mesh, 3×2×1, the largest force is 0.086 eV/Å.
The gap is 0.26 eV, and direct.
The valence top lies at k = (0.333, 0.500, 0.000) in the calculated cell's axes in the down spin, and is 42% F p, 39% Ge s and 14% Ge p. Its inverse masses along x, y and z are 0.04, 0.08 and 0.00 per electron mass.
The conduction bottom lies at k = (0.333, 0.500, 0.000) in the calculated cell's axes in the down spin, and is 97% Yb f. Its inverse masses along x, y and z are 0.01, 0.01 and 0.00 per electron mass.
The net moment's size is 3.98 μB for the 50 atoms, with Yb 0.89 to 0.91 in the atoms' spheres.
The relaxation and the bands in r²SCAN+rVV10 took 11998 s on 60 CPU cores (AMD EPYC), not counting earlier runs of it.

S31, an ordered state, has 25 atoms in the cell that was calculated.
Its relaxation, from the learned potential's structure, with the volume in Å³/atom, the pressure in GPa, the largest force in eV/Å and the energy in meV/atom above the last step's:
13.868 +1.46 0.515 +3.56
13.592 +2.09 0.494 +2.80
13.467 +0.45 0.152 +0.39
13.526 -0.75 0.098 +0.34
13.404 +0.39 0.059 +0.19
13.548 +0.98 0.170 +0.72
13.404 +0.22 0.060 +0.16
13.674 -0.64 0.100 +0.23
13.542 +0.19 0.029 -0.07
13.668 +0.11 0.040 +0.07
13.729 -0.53 0.022 +0.21
13.651 -0.27 0.019 +0.04
13.635 -0.01 0.024 0.00
Relaxed:
P1; a 5.276, b 7.973, c 8.528, α 85.6, β 72.4, γ 89.2
La 0.879 0.769 0.227
Yb 0.557 0.549 0.914
Yb 0.179 0.253 0.694
Ge 0.866 0.301 0.329
Ge 0.217 0.760 0.612
Ge 0.543 0.071 0.023
F 0.481 0.285 0.072
F 0.615 0.028 0.218
F 0.557 0.812 0.496
F 0.637 0.852 0.996
F 0.876 0.711 0.727
F 0.576 0.233 0.516
F 0.317 0.733 0.799
F 0.252 0.407 0.865
F 0.154 0.978 0.652
F 0.820 0.518 0.403
F 0.267 0.620 0.135
F 0.127 0.801 0.425
F 0.798 0.560 0.075
F 0.202 0.003 0.128
F 0.278 0.542 0.572
F 0.805 0.382 0.750
F 0.463 0.097 0.834
F 0.095 0.251 0.458
F 0.892 0.121 0.924
La has 8 F at 2.30–2.70 Å; Yb has 7 or 8 F at 2.11–2.46 Å; Ge has 3 or 6 F at 1.78–1.89 Å.
By those neighbours, no two La share an anion; the Yb polyhedra share corners with one another and form chains; no two Ge share an anion. All the bonds between cations and anions together form a three-dimensional network.

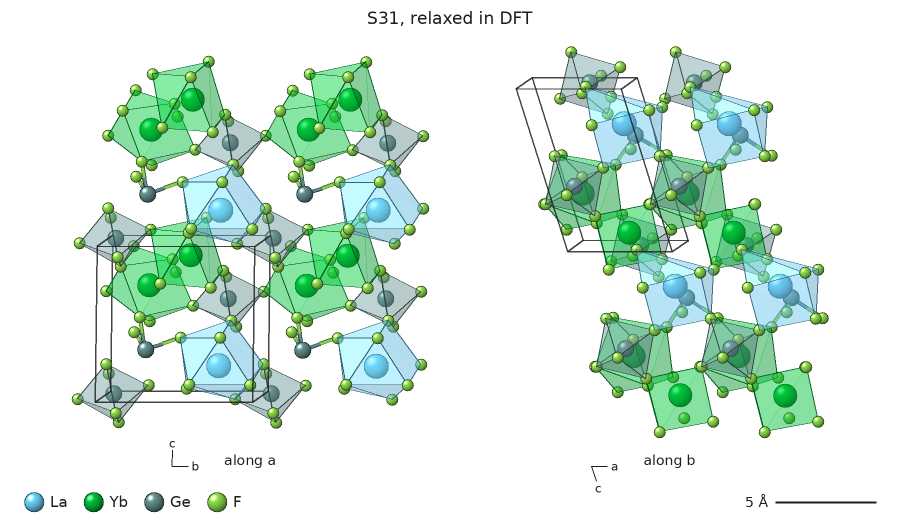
S31, relaxed in DFT, seen along a (left) and along b (right), with its conventional cell outlined. Polyhedra are drawn round La, Yb and Ge where four to nine neighbours enclose it.

Volume 13.63 Å³/atom. Energy +2.8 meV/atom above DFT's lowest, where the learned potential had +5.2 above its own lowest of these.
On the final k-mesh, 5×3×3, the largest force is 0.017 eV/Å.
The gap is 0.55 eV, and direct.
The valence top lies at Y in the down spin, and is 40% F p, 36% Ge s, 13% Ge p and 8% Yb f. Its inverse masses along x, y and z are 0.13, 0.01 and 0.08 per electron mass.
The conduction bottom lies at V_2 in the down spin, and is 97% Yb f. Its inverse masses along x, y and z are 0.05, 0.02 and 0.03 per electron mass.
The net moment's size is 2.00 μB for the 25 atoms, with Yb 0.89 to 0.90 in the atoms' spheres.
The relaxation and the bands in r²SCAN+rVV10 took 12489 s on 16 CPU cores (AMD EPYC), not counting earlier runs of it.
The bands nearest the valence top, in eV from it, for the up spin:
Γ: -1.75 -1.74 -1.70 -1.65 -1.60 -1.57 -1.53 -0.14 4.88 4.99 5.01 5.06 5.07 5.11 5.14 5.19
X: -1.74 -1.74 -1.70 -1.65 -1.60 -1.58 -1.53 -0.09 4.92 4.99 5.01 5.06 5.08 5.11 5.15 5.40
Y: -1.77 -1.75 -1.72 -1.67 -1.66 -1.59 -1.58 -0.03 4.94 4.98 5.01 5.05 5.07 5.12 5.14 5.61
Z: -1.76 -1.74 -1.72 -1.65 -1.59 -1.57 -1.53 -0.09 4.95 4.98 5.00 5.06 5.08 5.11 5.15 5.35
R_2: -1.77 -1.73 -1.71 -1.66 -1.65 -1.59 -1.57 -0.05 4.96 4.98 5.00 5.05 5.08 5.12 5.15 5.75
T_2: -1.76 -1.75 -1.72 -1.66 -1.65 -1.59 -1.57 -0.05 4.96 4.98 5.01 5.05 5.08 5.12 5.14 5.58
U_2: -1.75 -1.73 -1.71 -1.65 -1.59 -1.58 -1.53 -0.07 4.94 4.99 5.02 5.06 5.08 5.11 5.15 5.54
V_2: -1.77 -1.73 -1.72 -1.67 -1.66 -1.59 -1.59 -0.03 4.94 4.98 5.00 5.04 5.08 5.12 5.15 5.66
0.5 of the way from Γ to X: -1.75 -1.74 -1.70 -1.65 -1.60 -1.57 -1.53 -0.12 4.90 4.99 5.01 5.06 5.08 5.11 5.15 5.26
0.5 of the way from Y to Γ: -1.77 -1.74 -1.72 -1.65 -1.63 -1.60 -1.55 -0.08 4.92 4.99 5.02 5.05 5.07 5.12 5.15 5.36
0.5 of the way from Γ to Z: -1.75 -1.74 -1.71 -1.65 -1.60 -1.57 -1.53 -0.11 4.92 4.99 5.01 5.06 5.08 5.11 5.15 5.24
0.5 of the way from R_2 to Γ: -1.77 -1.73 -1.71 -1.65 -1.63 -1.59 -1.56 -0.07 4.94 4.98 5.02 5.04 5.08 5.12 5.15 5.46
0.5 of the way from Γ to T_2: -1.77 -1.74 -1.71 -1.65 -1.63 -1.60 -1.55 -0.08 4.93 4.98 5.02 5.04 5.08 5.11 5.15 5.37
0.5 of the way from U_2 to Γ: -1.75 -1.73 -1.71 -1.65 -1.60 -1.58 -1.53 -0.10 4.92 4.99 5.01 5.06 5.08 5.12 5.15 5.30
0.5 of the way from Γ to V_2: -1.76 -1.73 -1.72 -1.66 -1.63 -1.60 -1.55 -0.07 4.93 4.99 5.02 5.04 5.07 5.11 5.15 5.42
The bands nearest the valence top, in eV from it, for the down spin:
Γ: -1.38 -0.71 -0.69 -0.67 -0.66 -0.58 -0.55 -0.12 0.59 0.69 4.88 4.99 5.01 5.06 5.07 5.12
X: -1.39 -0.71 -0.69 -0.67 -0.66 -0.58 -0.55 -0.07 0.59 0.69 4.92 4.99 5.01 5.06 5.08 5.11
Y: -1.39 -0.71 -0.70 -0.67 -0.65 -0.61 -0.54 0.01 0.57 0.69 4.94 4.98 5.01 5.05 5.07 5.12
Z: -1.38 -0.71 -0.69 -0.68 -0.66 -0.58 -0.55 -0.05 0.59 0.69 4.95 4.99 5.01 5.06 5.08 5.11
R_2: -1.39 -0.71 -0.70 -0.68 -0.64 -0.61 -0.54 -0.01 0.57 0.69 4.96 4.98 5.00 5.05 5.08 5.12
T_2: -1.39 -0.71 -0.71 -0.68 -0.65 -0.61 -0.54 -0.01 0.57 0.69 4.96 4.98 5.01 5.05 5.08 5.12
U_2: -1.39 -0.71 -0.69 -0.67 -0.66 -0.58 -0.55 -0.04 0.59 0.69 4.94 4.99 5.02 5.06 5.08 5.12
V_2: -1.39 -0.71 -0.70 -0.67 -0.65 -0.61 -0.55 0.01 0.56 0.70 4.95 4.98 5.00 5.04 5.08 5.12
0.5 of the way from Γ to X: -1.38 -0.71 -0.69 -0.67 -0.66 -0.58 -0.55 -0.10 0.59 0.69 4.91 4.99 5.01 5.06 5.08 5.11
0.5 of the way from Y to Γ: -1.38 -0.71 -0.70 -0.67 -0.66 -0.60 -0.54 -0.05 0.58 0.69 4.92 4.99 5.02 5.05 5.07 5.12
0.5 of the way from Γ to Z: -1.38 -0.71 -0.69 -0.67 -0.66 -0.58 -0.55 -0.09 0.59 0.69 4.92 4.99 5.01 5.06 5.08 5.11
0.5 of the way from R_2 to Γ: -1.39 -0.71 -0.70 -0.67 -0.66 -0.60 -0.54 -0.04 0.58 0.69 4.94 4.98 5.02 5.04 5.08 5.12
0.5 of the way from Γ to T_2: -1.38 -0.71 -0.70 -0.68 -0.65 -0.60 -0.54 -0.05 0.58 0.69 4.93 4.98 5.02 5.04 5.08 5.11
0.5 of the way from U_2 to Γ: -1.38 -0.71 -0.69 -0.67 -0.66 -0.58 -0.55 -0.07 0.59 0.69 4.93 4.99 5.02 5.06 5.08 5.12
0.5 of the way from Γ to V_2: -1.39 -0.71 -0.70 -0.67 -0.65 -0.60 -0.54 -0.04 0.58 0.69 4.93 4.99 5.02 5.04 5.07 5.11
The density of states per eV and atom, smeared by 0.1 eV, against the energy in eV from the valence top. An orbital's share counts only what lies in the atoms' spheres. Energies with no states are left out. Columns: total, F p, Ge s, Ge p, La d, La f, Yb d, Yb f, up, down.
-7.6: 0.20 0.09 0.06 0.00 0.00 0.00 0.00 0.00 0.11 0.09
-7.4: 0.19 0.09 0.05 0.00 0.00 0.00 0.00 0.00 0.09 0.10
-6.6: 0.13 0.08 0.00 0.02 0.00 0.00 0.00 0.00 0.07 0.06
-6.4: 0.80 0.54 0.00 0.10 0.00 0.00 0.00 0.00 0.41 0.40
-6.2: 0.97 0.66 0.00 0.13 0.00 0.00 0.00 0.00 0.48 0.49
-6.0: 0.48 0.33 0.00 0.06 0.00 0.00 0.00 0.00 0.23 0.25
-5.8: 0.02 0.01 0.00 0.00 0.00 0.00 0.00 0.00 0.01 0.01
-5.4: 0.01 0.00 0.00 0.00 0.00 0.00 0.00 0.00 0.00 0.00
-5.2: 0.24 0.17 0.00 0.01 0.00 0.00 0.00 0.00 0.13 0.11
-5.0: 0.77 0.54 0.00 0.02 0.00 0.00 0.01 0.00 0.38 0.38
-4.8: 0.96 0.68 0.00 0.01 0.00 0.00 0.01 0.01 0.48 0.48
-4.6: 0.97 0.70 0.00 0.01 0.00 0.00 0.01 0.01 0.49 0.48
-4.4: 1.17 0.86 0.00 0.01 0.01 0.00 0.01 0.02 0.61 0.56
-4.2: 1.26 0.93 0.00 0.01 0.00 0.00 0.02 0.02 0.64 0.62
-4.0: 1.25 0.92 0.00 0.00 0.00 0.00 0.01 0.04 0.63 0.62
-3.8: 1.26 0.93 0.00 0.00 0.00 0.00 0.01 0.05 0.65 0.61
-3.6: 1.39 1.03 0.00 0.00 0.00 0.00 0.01 0.08 0.73 0.67
-3.4: 1.55 1.17 0.00 0.00 0.00 0.00 0.01 0.08 0.78 0.77
-3.2: 1.61 1.22 0.00 0.00 0.00 0.00 0.01 0.10 0.84 0.76
-3.0: 1.52 1.18 0.00 0.00 0.00 0.00 0.00 0.08 0.77 0.75
-2.8: 1.69 1.34 0.00 0.00 0.00 0.00 0.00 0.08 0.86 0.83
-2.6: 1.72 1.37 0.00 0.00 0.00 0.00 0.00 0.09 0.88 0.84
-2.4: 1.25 0.96 0.00 0.00 0.00 0.00 0.00 0.11 0.66 0.59
-2.2: 0.84 0.61 0.00 0.00 0.00 0.00 0.00 0.12 0.41 0.43
-2.0: 0.47 0.13 0.00 0.00 0.00 0.00 0.00 0.32 0.36 0.11
-1.8: 1.47 0.13 0.00 0.00 0.00 0.00 0.00 1.31 1.16 0.31
-1.6: 1.37 0.18 0.00 0.00 0.00 0.00 0.00 1.14 0.83 0.53
-1.4: 0.41 0.05 0.00 0.00 0.00 0.00 0.00 0.35 0.10 0.31
-1.2: 0.03 0.00 0.00 0.00 0.00 0.00 0.00 0.03 0.00 0.03
-1.0: 0.01 0.00 0.00 0.00 0.00 0.00 0.00 0.01 0.00 0.01
-0.8: 0.36 0.01 0.00 0.00 0.00 0.00 0.00 0.34 0.00 0.36
-0.6: 0.74 0.02 0.00 0.00 0.00 0.00 0.00 0.70 0.00 0.74
-0.4: 0.09 0.00 0.00 0.00 0.00 0.00 0.00 0.09 0.00 0.09
-0.2: 0.11 0.04 0.03 0.01 0.00 0.00 0.00 0.00 0.07 0.04
0.0: 0.27 0.09 0.08 0.03 0.00 0.00 0.00 0.01 0.13 0.15
0.2: 0.02 0.01 0.00 0.00 0.00 0.00 0.00 0.00 0.01 0.01
0.4: 0.03 0.00 0.00 0.00 0.00 0.00 0.00 0.03 0.00 0.03
0.6: 0.26 0.01 0.00 0.00 0.00 0.00 0.00 0.25 0.00 0.26
0.8: 0.10 0.00 0.00 0.00 0.00 0.00 0.00 0.10 0.00 0.10
4.8: 0.24 0.00 0.00 0.00 0.00 0.21 0.00 0.00 0.12 0.12
5.0: 1.68 0.02 0.02 0.00 0.01 1.53 0.00 0.00 0.84 0.84
5.2: 0.90 0.02 0.02 0.00 0.01 0.80 0.00 0.00 0.45 0.45
5.4: 0.16 0.03 0.04 0.00 0.00 0.04 0.00 0.00 0.08 0.08
5.6: 0.24 0.06 0.08 0.00 0.01 0.02 0.01 0.00 0.12 0.12
5.8: 0.32 0.08 0.11 0.00 0.01 0.02 0.01 0.00 0.16 0.16
6.0: 0.06 0.02 0.02 0.00 0.00 0.00 0.00 0.00 0.03 0.03
6.2: 0.01 0.00 0.00 0.00 0.00 0.00 0.00 0.00 0.01 0.00
6.4: 0.27 0.03 0.01 0.06 0.03 0.01 0.01 0.00 0.14 0.13
6.6: 0.46 0.05 0.01 0.08 0.08 0.01 0.01 0.00 0.23 0.23
6.8: 0.40 0.04 0.01 0.06 0.09 0.00 0.01 0.00 0.19 0.20
7.0: 0.08 0.01 0.00 0.01 0.02 0.00 0.00 0.00 0.04 0.04
7.2: 0.25 0.02 0.00 0.01 0.09 0.00 0.01 0.00 0.13 0.12
7.4: 0.16 0.01 0.00 0.01 0.05 0.00 0.02 0.00 0.07 0.09
7.6: 0.37 0.03 0.00 0.01 0.02 0.00 0.15 0.00 0.18 0.19
7.8: 0.62 0.05 0.01 0.02 0.12 0.01 0.17 0.00 0.32 0.30
8.0: 0.47 0.04 0.01 0.03 0.12 0.01 0.08 0.00 0.24 0.23
8.2: 0.16 0.01 0.00 0.01 0.04 0.00 0.03 0.00 0.08 0.08
8.4: 0.35 0.03 0.00 0.01 0.04 0.00 0.14 0.00 0.18 0.17
8.6: 0.48 0.04 0.01 0.02 0.06 0.00 0.16 0.00 0.26 0.22
8.8: 0.57 0.05 0.01 0.03 0.08 0.01 0.17 0.00 0.31 0.26
9.0: 0.54 0.05 0.01 0.02 0.08 0.00 0.18 0.00 0.29 0.25
9.2: 0.52 0.05 0.01 0.02 0.06 0.00 0.19 0.00 0.27 0.26
9.4: 0.38 0.04 0.01 0.01 0.03 0.00 0.15 0.00 0.17 0.21
9.6: 0.34 0.04 0.01 0.01 0.02 0.00 0.13 0.00 0.17 0.17
9.8: 0.33 0.04 0.01 0.01 0.02 0.00 0.10 0.00 0.14 0.19
10.0: 0.28 0.04 0.01 0.02 0.01 0.00 0.05 0.00 0.13 0.15
10.2: 0.16 0.02 0.01 0.01 0.01 0.00 0.02 0.00 0.07 0.09

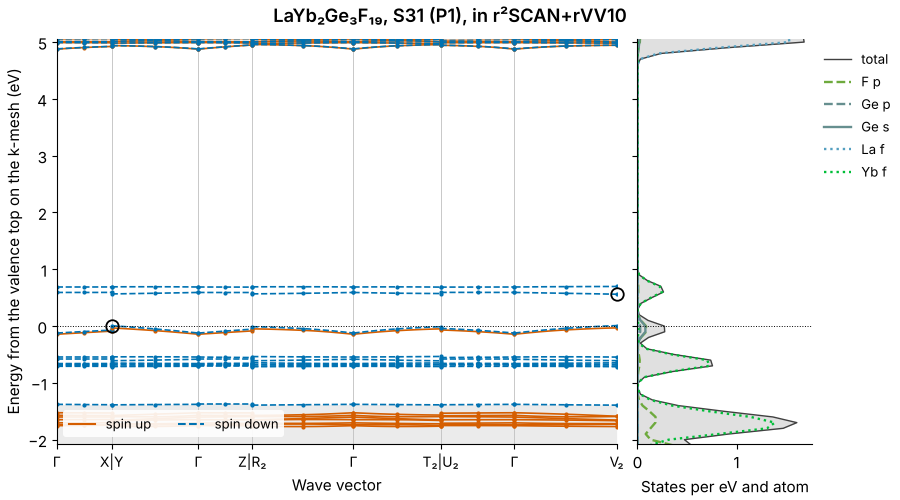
Bands and density of states of S31, in its cell of 25 atoms. The gap is 0.55 eV and direct to within 0.005 eV. The valence top lies at Y with most weight on F p, and the conduction bottom at V₂ with most on Yb f. Dots are calculated levels and lines join them in order of energy; only 16 bands round the valence top were kept for each spin, and any others lie in the grey areas. Rings mark the band edges.

S40, an ordered state, has 50 atoms in the cell that was calculated.
The relaxation didn't finish. Its last structure:
P1; a 7.930, b 8.030, c 11.924, α 87.1, β 73.2, γ 79.7
La 0.034 0.604 0.254
La 0.799 0.486 0.835
Yb 0.173 0.100 0.880
Yb 0.561 0.999 0.559
Yb 0.563 0.503 0.541
Yb 0.656 0.001 0.196
Ge 0.585 0.512 0.202
Ge 0.049 0.807 0.555
Ge 0.696 0.014 0.856
Ge 0.129 0.077 0.224
Ge 0.252 0.584 0.885
Ge 0.129 0.316 0.544
F 0.654 0.540 0.047
F 0.134 0.664 0.423
F 0.555 0.740 0.223
F 0.810 0.547 0.421
F 0.172 0.854 0.197
F 0.701 0.021 0.704
F 0.815 0.477 0.199
F 0.965 0.628 0.650
F 0.830 0.846 0.513
F 0.479 0.767 0.538
F 0.937 0.999 0.821
F 0.521 0.484 0.359
F 0.209 0.815 0.912
F 0.696 0.462 0.672
F 0.877 0.803 0.155
F 0.894 0.098 0.232
F 0.030 0.610 0.871
F 0.716 0.790 0.854
F 0.457 0.028 0.903
F 0.165 0.111 0.067
F 0.615 0.976 0.373
F 0.111 0.301 0.243
F 0.937 0.276 0.944
F 0.606 0.282 0.184
F 0.470 0.565 0.902
F 0.370 0.062 0.203
F 0.644 0.236 0.521
F 0.061 0.279 0.711
F 0.347 0.021 0.716
F 0.165 0.547 0.039
F 0.085 0.045 0.375
F 0.660 0.238 0.861
F 0.300 0.433 0.570
F 0.313 0.129 0.516
F 0.357 0.527 0.204
F 0.696 0.004 0.009
F 0.278 0.353 0.860
F 0.343 0.613 0.732
La has 8 or 9 F at 2.33–2.55 Å; Yb has 7 F at 2.05–2.52 Å; Ge has 3 or 6 F at 1.76–1.93 Å.
By those neighbours, no two La share an anion; the Yb polyhedra share corners with one another and form chains; no two Ge share an anion. All the bonds between cations and anions together form a three-dimensional network.
Volume 14.30 Å³/atom. Energy +9.9 meV/atom above DFT's lowest, where the learned potential had +5.7 above its own lowest of these.
On the final k-mesh, 2×2×1, the largest force is 0.069 eV/Å.
The gap is 0.26 eV, and direct to within 0.005 eV.
The valence top lies at k = (0.500, 0.000, 0.000) in the calculated cell's axes in the down spin, and is 42% F p, 38% Ge s, 13% Ge p and 4% Yb f. Its inverse masses along x, y and z are 0.10, 0.36 and 0.00 per electron mass.
The conduction bottom lies at k = (0.500, 0.500, 0.000) in the calculated cell's axes in the down spin, and is 97% Yb f. Its inverse masses along x, y and z are 0.01, 0.00 and 0.00 per electron mass.
The net moment's size is 3.98 μB for the 50 atoms, with Yb 0.88 to 0.91 in the atoms' spheres.
The relaxation and the bands in r²SCAN+rVV10 took 21904 s on 60 CPU cores (Intel(R) Xeon(R) Processor), not counting earlier runs of it.

S42, an ordered state, has 50 atoms in the cell that was calculated.
The relaxation didn't finish. Its last structure:
P1; a 5.251, b 8.294, c 16.618, α 92.5, β 90.5, γ 91.0
La 0.296 0.027 0.404
La 0.281 0.501 0.118
Yb 0.792 0.017 0.877
Yb 0.303 0.386 0.818
Yb 0.781 0.501 0.640
Yb 0.793 0.673 0.305
Ge 0.777 0.037 0.595
Ge 0.823 0.593 0.972
Ge 0.304 0.813 0.728
Ge 0.787 0.213 0.240
Ge 0.287 0.044 0.053
Ge 0.285 0.547 0.466
F 0.348 0.649 0.795
F 0.096 0.518 0.917
F 0.108 0.532 0.559
F 0.469 0.388 0.699
F 0.966 0.010 0.501
F 0.875 0.258 0.601
F 0.575 0.507 0.523
F 0.965 0.426 0.747
F 0.510 0.095 0.528
F 0.271 0.976 0.667
F 0.556 0.191 0.826
F 0.796 0.754 0.904
F 0.856 0.431 0.040
F 0.119 0.910 0.807
F 0.599 0.895 0.772
F 0.612 0.471 0.907
F 0.055 0.208 0.862
F 0.015 0.716 0.687
F 0.499 0.702 0.655
F 0.648 0.884 0.364
F 0.462 0.562 0.374
F 0.554 0.662 0.029
F 0.062 0.268 0.180
F 0.455 0.994 0.953
F 0.323 0.262 0.027
F 0.046 0.707 0.035
F 0.828 0.408 0.293
F 0.970 0.038 0.996
F 0.758 0.024 0.190
F 0.986 0.138 0.318
F 0.331 0.759 0.486
F 0.243 0.335 0.445
F 0.584 0.310 0.168
F 0.128 0.820 0.322
F 0.985 0.586 0.416
F 0.509 0.181 0.301
F 0.494 0.653 0.216
F 0.980 0.626 0.192
La has 8 F at 2.25–2.66 Å; Yb has 7 F at 2.11–2.30 Å; Ge has 3 or 6 F at 1.75–1.91 Å.
By those neighbours, no two La share an anion; the Yb polyhedra share corners with one another and form isolated groups and chains; no two Ge share an anion. All the bonds between cations and anions together form a three-dimensional network.
Volume 14.46 Å³/atom. Energy +9.8 meV/atom above DFT's lowest, where the learned potential had +5.8 above its own lowest of these.
On the final k-mesh, 3×2×1, the largest force is 0.069 eV/Å.
The gap is 0.42 eV, and direct.
The valence top lies at k = (0.333, 0.500, 0.000) in the calculated cell's axes in the up spin, and is 42% F p, 38% Ge s, 13% Ge p and 3% Yb f. Its inverse masses along x, y and z are 0.19, 0.04 and 0.00 per electron mass.
The conduction bottom lies at k = (0.333, 0.500, 0.000) in the calculated cell's axes in the up spin, and is 96% Yb f and 3% F p. Its inverse masses along x, y and z are 0.01, 0.01 and 0.00 per electron mass.
The net moment's size is 2.00 μB for the 50 atoms, with Yb -0.89 to 0.91 in the atoms' spheres.
The relaxation and the bands in r²SCAN+rVV10 took 14307 s on 60 CPU cores (AMD EPYC), not counting earlier runs of it.

S69, an ordered state, has 25 atoms in the cell that was calculated.
Relaxed:
P1; a 5.173, b 8.356, c 8.587, α 89.9, β 73.5, γ 88.1
La 0.553 0.509 0.268
Yb 0.304 0.996 0.780
Yb 0.872 0.627 0.653
Ge 0.628 0.997 0.153
Ge 0.230 0.432 0.957
Ge 0.949 0.195 0.491
F 0.933 0.362 0.629
F 0.972 0.538 0.886
F 0.486 0.335 0.031
F 0.841 0.600 0.411
F 0.509 0.963 0.966
F 0.661 0.772 0.166
F 0.958 0.352 0.114
F 0.283 0.608 0.507
F 0.979 0.004 0.011
F 0.968 0.032 0.359
F 0.566 0.806 0.663
F 0.227 0.260 0.832
F 0.244 0.596 0.090
F 0.213 0.101 0.565
F 0.700 0.106 0.658
F 0.482 0.520 0.794
F 0.026 0.830 0.743
F 0.203 0.305 0.346
F 0.679 0.291 0.426
La has 8 F at 2.27–2.61 Å; Yb has 7 F at 2.11–2.32 Å; Ge has 3 or 6 F at 1.75–1.91 Å.
By those neighbours, no two La share an anion; the Yb polyhedra share corners with one another and form chains; no two Ge share an anion. All the bonds between cations and anions together form a three-dimensional network.
Volume 14.23 Å³/atom. Energy +9.8 meV/atom above DFT's lowest, where the learned potential had +7.2 above its own lowest of these.
On the final k-mesh, 5×3×3, the largest force is 0.040 eV/Å.
The gap is 0.78 eV, and the smallest direct one 0.81 eV.
The valence top lies at T_2 in the up spin, and is 39% F p, 36% Ge s, 12% Ge p and 10% Yb f. Its inverse masses along x, y and z are 0.20, 0.02 and 0.03 per electron mass.
The conduction bottom lies at Γ in the down spin, and is 98% Yb f. Its inverse masses along x, y and z are 0.06, 0.02 and 0.00 per electron mass.
The net moment's size is 2.00 μB for the 25 atoms, with Yb 0.90 to 0.91 in the atoms' spheres.
The relaxation and the bands in r²SCAN+rVV10 took 14501 s on 16 CPU cores (AMD EPYC), not counting earlier runs of it.

S78, an ordered state, has 50 atoms in the cell that was calculated.
The relaxation didn't finish. Its last structure:
P1; a 5.235, b 8.251, c 16.454, α 91.9, β 90.4, γ 91.0
La 0.295 0.003 0.402
La 0.259 0.497 0.122
Yb 0.808 0.994 0.881
Yb 0.310 0.354 0.806
Yb 0.793 0.491 0.628
Yb 0.778 0.337 0.299
Ge 0.802 0.041 0.599
Ge 0.806 0.553 0.960
Ge 0.315 0.793 0.730
Ge 0.304 0.014 0.062
Ge 0.302 0.500 0.456
Ge 0.801 0.799 0.240
F 0.372 0.615 0.789
F 0.981 0.480 0.873
F 0.140 0.517 0.553
F 0.508 0.367 0.692
F 0.059 0.993 0.526
F 0.809 0.259 0.562
F 0.601 0.546 0.511
F 0.013 0.368 0.715
F 0.582 0.980 0.514
F 0.271 0.971 0.679
F 0.606 0.184 0.826
F 0.734 0.733 0.908
F 0.890 0.384 0.019
F 0.123 0.862 0.816
F 0.606 0.877 0.776
F 0.521 0.450 0.918
F 0.102 0.167 0.861
F 0.029 0.696 0.685
F 0.513 0.698 0.652
F 0.643 0.848 0.335
F 0.474 0.489 0.361
F 0.607 0.623 0.042
F 0.089 0.326 0.216
F 0.479 0.001 0.961
F 0.325 0.239 0.052
F 0.094 0.650 0.000
F 0.879 0.601 0.280
F 0.993 0.006 0.000
F 0.749 0.988 0.198
F 0.930 0.143 0.366
F 0.253 0.711 0.442
F 0.354 0.289 0.470
F 0.603 0.386 0.184
F 0.104 0.868 0.284
F 0.003 0.450 0.406
F 0.459 0.178 0.310
F 0.504 0.712 0.199
F 0.975 0.727 0.151
La has 8 F at 2.28–2.69 Å; Yb has 7 F at 2.10–2.30 Å; Ge has 3 or 6 F at 1.74–1.91 Å.
By those neighbours, no two La share an anion; the Yb polyhedra share corners with one another and form isolated groups and chains; no two Ge share an anion. All the bonds between cations and anions together form a three-dimensional network.
Volume 14.20 Å³/atom. Energy +11.2 meV/atom above DFT's lowest, where the learned potential had +7.4 above its own lowest of these.
On the final k-mesh, 3×2×1, the largest force is 0.070 eV/Å.
The gap is 0.31 eV, and direct.
The valence top lies at k = (0.333, 0.500, 0.000) in the calculated cell's axes in the down spin, and is 42% F p, 38% Ge s and 14% Ge p. Its inverse masses along x, y and z are 0.14, 0.06 and 0.01 per electron mass.
The conduction bottom lies at k = (0.333, 0.500, 0.000) in the calculated cell's axes in the down spin, and is 97% Yb f. Its inverse masses along x, y and z are 0.02, 0.02 and 0.00 per electron mass.
The net moment's size is 3.99 μB for the 50 atoms, with Yb 0.89 to 0.91 in the atoms' spheres.
The relaxation and the bands in r²SCAN+rVV10 took 18963 s on 60 CPU cores (Intel(R) Xeon(R) Processor), not counting earlier runs of it.
